# The electronic structure of K2Tl2Ag2Sn9Au3Cl27, state by state

The nominal charges in K2Tl2Ag2Sn9Au3Cl27 are K +1, Tl +1, Ag +1, Sn +2, Au +1 and Cl -1. A search with a learned interatomic potential found its low states, of which a few were chosen to stand for the rest. The states were relaxed in DFT (VASP 6.6.1, r²SCAN+rVV10, PAW, a cutoff of 600 eV, no spin-orbit coupling and no U), keeping their symmetry. They were picked by the potential's energies, as the lowest states of the close polymorphs and of some unlike ones, with samples of the orderings, so some low states are left out. The relaxations used a coarser k-mesh than the final energies and bands. A structure is given by its space group, its conventional cell in Å and degrees, and one atom of each site, with its Wyckoff position and fractional coordinates. Wave vectors and meshes refer to the primitive cell that was calculated, which isn't always the one printed. An atom's neighbours are those within 1.2 times the distance of its nearest, with each distance scaled by the two atoms' covalent radii, and any within the sum of those radii.

F1-1, one ordering of polymorph F1, has 45 atoms in the cell that was calculated.
Its relaxation, from the learned potential's structure, with the volume in Å³/atom, the pressure in GPa, the largest force in eV/Å and the energy in meV/atom above the last step's:
28.929 +0.90 0.348 +2.61
29.511 +0.61 0.332 +2.99
29.109 +0.03 0.047 +0.17
28.991 -0.04 0.042 +0.05
28.940 -0.08 0.162 -0.05
28.781 +0.15 0.153 +0.45
28.910 +0.05 0.144 +0.07
29.020 +0.07 0.235 +0.64
28.948 +0.07 0.050 +0.02
28.976 +0.08 0.056 -0.05
29.018 +0.12 0.113 -0.04
29.096 -0.07 0.038 0.00
The relaxation didn't finish. Its last structure:
P1; a 10.240, b 10.582, c 12.797, α 72.3, β 88.3, γ 80.8
K 0.959 0.023 0.644
K 0.591 0.040 0.299
Tl 0.582 0.196 0.864
Tl 0.517 0.780 0.780
Ag 0.833 0.537 0.638
Ag 0.437 0.759 0.076
Sn 0.200 0.121 0.960
Sn 0.107 0.399 0.483
Sn 0.009 0.891 0.296
Sn 0.422 0.703 0.432
Sn 0.238 0.404 0.111
Sn 0.155 0.569 0.786
Sn 0.837 0.394 0.996
Sn 0.880 0.810 0.967
Sn 0.561 0.286 0.503
Au 0.090 0.374 0.952
Au 0.349 0.462 0.471
Au 0.176 0.675 0.368
Cl 0.400 0.106 0.073
Cl 0.190 0.882 0.055
Cl 0.327 0.071 0.808
Cl 0.373 0.517 0.712
Cl 0.051 0.319 0.676
Cl 0.071 0.208 0.435
Cl 0.893 0.534 0.427
Cl 0.864 0.948 0.433
Cl 0.829 0.884 0.183
Cl 0.612 0.706 0.544
Cl 0.330 0.926 0.430
Cl 0.542 0.756 0.262
Cl 0.699 0.293 0.351
Cl 0.366 0.289 0.278
Cl 0.405 0.549 0.022
Cl 0.183 0.787 0.800
Cl 0.110 0.563 0.195
Cl 0.048 0.667 0.606
Cl 0.050 0.112 0.202
Cl 0.696 0.231 0.078
Cl 0.701 0.479 0.823
Cl 0.742 0.553 0.086
Cl 0.623 0.886 0.968
Cl 0.827 0.781 0.779
Cl 0.900 0.060 0.878
Cl 0.565 0.047 0.568
Cl 0.730 0.287 0.631
K has 7 or 9 Cl at 3.11–3.55 Å; Tl has 8 or 9 Cl at 3.10–3.72 Å; Ag has 4 or 6 Cl at 2.59–3.03 Å; Sn has 3 Cl at 2.36–2.63 Å; Au has 2 to 8 Cl at 2.95–4.32 Å (uncounted ones from 3.59); Sn–Au contacts of 2.56–2.58 Å.
By those neighbours, the K polyhedra share corners with one another and form isolated groups; the Tl polyhedra share edges with one another and form chains; no two Ag share an anion; no two Sn share an anion; the Au polyhedra share corners with one another and form isolated groups. All the bonds between cations and anions together form a three-dimensional network.

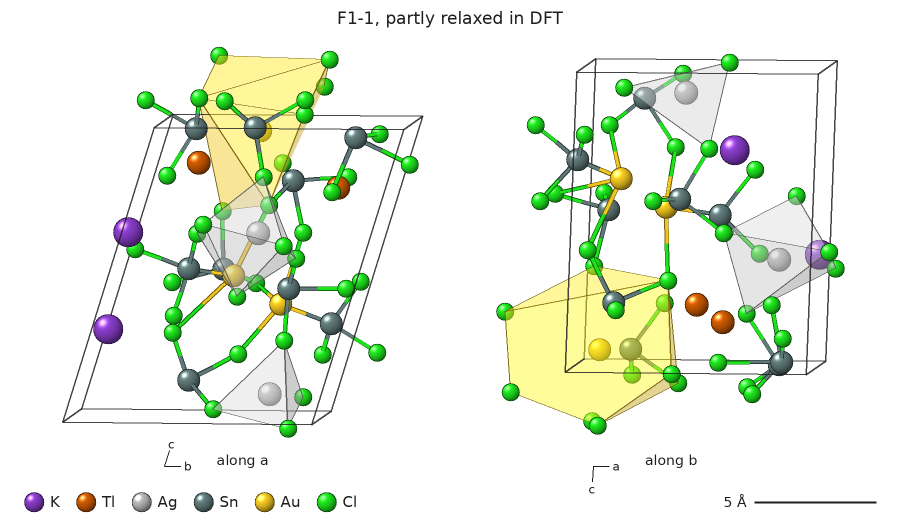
F1-1, partly relaxed in DFT, seen along a (left) and along b (right), with its conventional cell outlined. Polyhedra are drawn round Ag and Au where four to nine neighbours enclose it, and the bonds of K and Tl are left out.

Volume 28.98 Å³/atom. Energy +0.8 meV/atom above DFT's lowest, where the learned potential had +0.7 above its own lowest of these.
On the final k-mesh, 3×3×2, the largest force is 0.045 eV/Å.
The gap is 2.19 eV, and direct.
The valence top lies at k = (0.000, 0.000, 0.500) in the calculated cell's axes, and is 33% Cl p, 22% Au d, 17% Sn s, 13% Sn p and 6% Au p. Its inverse masses along x, y and z are 0.06, 0.85 and 1.02 per electron mass.
The conduction bottom lies at k = (0.000, 0.000, 0.500) in the calculated cell's axes, and is 32% Sn s, 27% Cl p, 14% Au s, 8% Au d and 6% Sn p. Its inverse masses along x, y and z are 0.44, 0.37 and 0.23 per electron mass.
The relaxation and the bands in r²SCAN+rVV10 took 24184 s on 16 CPU cores (AMD EPYC).
In our DFT code, on that code's own k-mesh, r²SCAN without rVV10 gives a gap of 2.20 eV and the hybrid with 25.0% exact exchange 3.64 eV. That share is 1/ε∞, with ε∞ = 3.99 from r²SCAN's linear response for S1, since this one's own ε∞ wasn't calculated. Adding the shift gives 3.63 eV.
The density of states per eV and atom, smeared by 0.1 eV, against the energy in eV from the valence top. An orbital's share counts only what lies in the atoms' spheres. Energies with no states are left out. Columns: total, Cl p, Ag d, Sn s, Sn p, Au d, Tl s, Tl p.
-8.0: 0.03 0.00 0.00 0.01 0.00 0.00 0.00 0.00
-7.8: 0.17 0.01 0.00 0.04 0.00 0.01 0.00 0.00
-7.6: 0.06 0.00 0.00 0.01 0.00 0.00 0.00 0.00
-7.4: 0.24 0.02 0.00 0.06 0.00 0.01 0.00 0.00
-7.2: 0.33 0.04 0.00 0.09 0.00 0.02 0.00 0.00
-7.0: 0.49 0.06 0.00 0.13 0.00 0.02 0.00 0.00
-6.8: 0.41 0.05 0.00 0.11 0.00 0.02 0.00 0.00
-6.6: 0.05 0.01 0.00 0.01 0.00 0.00 0.00 0.00
-6.4: 0.01 0.00 0.00 0.00 0.00 0.00 0.00 0.00
-6.2: 0.17 0.02 0.00 0.04 0.00 0.00 0.00 0.00
-6.0: 0.04 0.01 0.00 0.01 0.00 0.00 0.00 0.00
-5.4: 0.12 0.01 0.00 0.00 0.01 0.04 0.00 0.00
-5.2: 0.10 0.01 0.00 0.00 0.01 0.03 0.00 0.00
-5.0: 0.17 0.02 0.00 0.00 0.01 0.04 0.03 0.00
-4.8: 0.35 0.04 0.00 0.00 0.02 0.06 0.06 0.00
-4.6: 0.49 0.08 0.01 0.00 0.04 0.09 0.04 0.00
-4.4: 0.75 0.14 0.01 0.00 0.07 0.16 0.01 0.00
-4.2: 0.94 0.19 0.02 0.00 0.08 0.20 0.00 0.00
-4.0: 1.13 0.26 0.03 0.00 0.09 0.19 0.00 0.00
-3.8: 1.08 0.26 0.04 0.00 0.08 0.16 0.01 0.00
-3.6: 1.12 0.26 0.06 0.00 0.06 0.20 0.01 0.00
-3.4: 1.11 0.24 0.07 0.00 0.03 0.26 0.00 0.00
-3.2: 1.12 0.26 0.07 0.00 0.03 0.24 0.00 0.00
-3.0: 1.21 0.32 0.07 0.00 0.03 0.19 0.00 0.00
-2.8: 1.32 0.36 0.07 0.00 0.02 0.20 0.00 0.00
-2.6: 1.38 0.39 0.07 0.00 0.02 0.21 0.00 0.00
-2.4: 1.42 0.44 0.09 0.00 0.01 0.14 0.00 0.00
-2.2: 1.49 0.50 0.11 0.00 0.01 0.08 0.01 0.00
-2.0: 1.64 0.56 0.14 0.00 0.01 0.05 0.01 0.00
-1.8: 1.69 0.58 0.18 0.00 0.01 0.04 0.01 0.00
-1.6: 1.46 0.49 0.20 0.00 0.01 0.04 0.01 0.00
-1.4: 0.98 0.31 0.18 0.00 0.01 0.02 0.02 0.00
-1.2: 0.44 0.12 0.11 0.00 0.00 0.01 0.02 0.00
-1.0: 0.62 0.14 0.17 0.01 0.01 0.02 0.03 0.00
-0.8: 0.50 0.11 0.11 0.02 0.02 0.02 0.02 0.00
-0.6: 0.51 0.11 0.09 0.03 0.03 0.03 0.00 0.00
-0.4: 0.56 0.12 0.03 0.06 0.04 0.04 0.00 0.00
-0.2: 0.20 0.04 0.01 0.02 0.01 0.02 0.00 0.00
0.0: 0.09 0.02 0.00 0.01 0.01 0.01 0.00 0.00
2.0: 0.01 0.00 0.00 0.00 0.00 0.00 0.00 0.00
2.2: 0.15 0.02 0.00 0.03 0.01 0.01 0.00 0.00
2.4: 0.15 0.02 0.00 0.03 0.01 0.00 0.00 0.00
2.6: 0.13 0.02 0.00 0.02 0.01 0.00 0.00 0.00
2.8: 0.15 0.02 0.00 0.03 0.01 0.01 0.00 0.00
3.0: 0.11 0.01 0.00 0.01 0.01 0.00 0.00 0.00
3.2: 0.23 0.02 0.00 0.01 0.04 0.00 0.00 0.00
3.4: 0.39 0.04 0.00 0.01 0.07 0.01 0.00 0.00
3.6: 0.37 0.04 0.00 0.02 0.06 0.01 0.00 0.00
3.8: 0.18 0.02 0.00 0.01 0.03 0.00 0.00 0.01
4.0: 0.25 0.02 0.00 0.01 0.05 0.00 0.00 0.01
4.2: 0.35 0.03 0.00 0.01 0.07 0.01 0.00 0.01
4.4: 0.42 0.03 0.00 0.01 0.09 0.01 0.00 0.02
4.6: 0.53 0.04 0.00 0.01 0.11 0.01 0.00 0.03
4.8: 0.68 0.06 0.00 0.01 0.15 0.01 0.00 0.04
5.0: 0.70 0.06 0.00 0.01 0.17 0.01 0.00 0.04
5.2: 0.62 0.06 0.00 0.01 0.15 0.01 0.00 0.04
5.4: 0.61 0.06 0.00 0.01 0.15 0.01 0.00 0.04
5.6: 0.58 0.05 0.00 0.01 0.15 0.01 0.00 0.04
5.8: 0.55 0.05 0.00 0.01 0.13 0.01 0.00 0.05
6.0: 0.46 0.04 0.00 0.01 0.10 0.01 0.00 0.04
6.2: 0.15 0.01 0.00 0.00 0.04 0.00 0.00 0.01
6.4: 0.03 0.00 0.00 0.00 0.00 0.00 0.00 0.00
6.6: 0.21 0.01 0.00 0.00 0.02 0.00 0.00 0.00
6.8: 0.23 0.01 0.00 0.00 0.02 0.00 0.00 0.00
7.0: 0.26 0.01 0.00 0.00 0.03 0.00 0.00 0.00
7.2: 0.43 0.02 0.00 0.00 0.04 0.00 0.00 0.00
7.4: 0.48 0.02 0.00 0.00 0.04 0.00 0.00 0.00
7.6: 0.49 0.02 0.00 0.00 0.02 0.00 0.00 0.00
7.8: 0.50 0.02 0.00 0.00 0.02 0.00 0.00 0.00

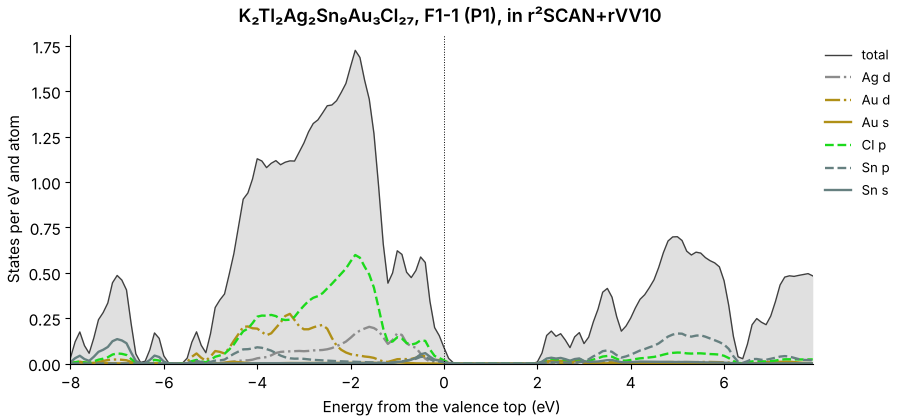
Density of states of F1-1, smeared by 0.1 eV. The gap on the k-mesh is 2.19 eV. The valence top has most weight on Cl p, and the conduction bottom on Sn s. No bands along a path were calculated for this cell of 45 atoms.

F1-15, an ordering of polymorph F1, has 45 atoms in the cell that was calculated.
Its relaxation, from the learned potential's structure, with the volume in Å³/atom, the pressure in GPa, the largest force in eV/Å and the energy in meV/atom above the last step's:
28.774 +0.90 0.314 +2.70
29.353 +0.64 0.307 +3.00
28.915 +0.01 0.105 +0.20
28.833 -0.05 0.080 +0.29
28.751 +0.06 0.173 +0.31
28.789 +0.12 0.087 +0.12
28.785 +0.11 0.050 +0.05
28.809 +0.08 0.028 0.00
Relaxed:
P1; a 10.228, b 10.423, c 12.894, α 88.1, β 72.6, γ 81.2
K 0.393 0.165 0.390
K 0.222 0.507 0.222
Tl 0.794 0.409 0.132
Tl 0.965 0.405 0.701
Ag 0.941 0.087 0.329
Ag 0.199 0.561 0.920
Sn 0.868 0.794 0.048
Sn 0.654 0.881 0.491
Sn 0.115 0.995 0.711
Sn 0.299 0.607 0.592
Sn 0.587 0.747 0.901
Sn 0.422 0.842 0.215
Sn 0.602 0.158 0.990
Sn 0.188 0.118 0.047
Sn 0.717 0.439 0.496
Au 0.615 0.915 0.047
Au 0.557 0.660 0.549
Au 0.340 0.826 0.669
Cl 0.898 0.596 0.931
Cl 0.111 0.812 0.950
Cl 0.914 0.664 0.198
Cl 0.512 0.614 0.235
Cl 0.669 0.957 0.309
Cl 0.876 0.938 0.489
Cl 0.506 0.074 0.581
Cl 0.096 0.144 0.566
Cl 0.122 0.166 0.833
Cl 0.311 0.455 0.450
Cl 0.060 0.683 0.615
Cl 0.274 0.442 0.731
Cl 0.721 0.295 0.642
Cl 0.710 0.650 0.722
Cl 0.438 0.578 0.960
Cl 0.204 0.809 0.192
Cl 0.432 0.899 0.823
Cl 0.326 0.877 0.409
Cl 0.877 0.972 0.785
Cl 0.767 0.303 0.916
Cl 0.498 0.293 0.157
Cl 0.448 0.242 0.889
Cl 0.120 0.370 0.052
Cl 0.182 0.155 0.254
Cl 0.930 0.097 0.122
Cl 0.963 0.442 0.432
Cl 0.707 0.277 0.369
K has 8 or 9 Cl at 3.07–3.75 Å; Tl has 8 or 9 Cl at 3.13–3.48 Å; Ag has 4 or 5 Cl at 2.53–3.01 Å; Sn has 3 or 4 Cl at 2.37–3.04 Å; Au has 1 or 8 Cl at 2.61–4.32 Å (uncounted ones from 3.29); Sn–Au contacts of 2.59–2.61 Å.
By those neighbours, the K polyhedra share faces with one another and form isolated groups; the Tl polyhedra share edges with one another and form isolated groups; no two Ag share an anion; the Sn polyhedra share corners with one another and form isolated groups; the Au polyhedra share corners with one another and form isolated groups. All the bonds between cations and anions together form a three-dimensional network.

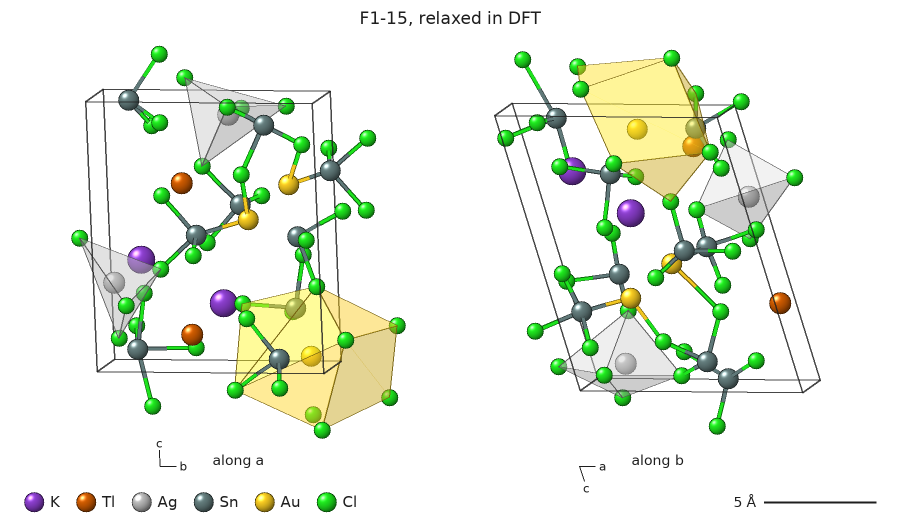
F1-15, relaxed in DFT, seen along a (left) and along b (right), with its conventional cell outlined. Polyhedra are drawn round Ag and Au where four to nine neighbours enclose it, and the bonds of K and Tl are left out.

Volume 28.81 Å³/atom. Energy +3.5 meV/atom above DFT's lowest, where the learned potential had +4.4 above its own lowest of these.
On the final k-mesh, 3×3×2, the largest force is 0.055 eV/Å.
The gap is 2.14 eV, and the smallest direct one 2.15 eV.
The valence top lies at k = (0.000, 0.000, 0.500) in the calculated cell's axes, and is 33% Cl p, 22% Au d, 17% Sn s, 12% Sn p and 6% Ag d. Its inverse masses along x, y and z are 0.99, 0.14 and 1.33 per electron mass.
The conduction bottom lies at k = (0.333, 0.000, 0.000) in the calculated cell's axes, and is 30% Sn s, 26% Cl p, 16% Au s, 10% Au d and 7% Sn p. Its inverse masses along x, y and z are 0.12, 0.22 and 0.07 per electron mass.
The relaxation and the bands in r²SCAN+rVV10 took 19029 s on 16 CPU cores (AMD EPYC).
In our DFT code, on that code's own k-mesh, r²SCAN without rVV10 gives a gap of 2.15 eV and the hybrid with 25.0% exact exchange 3.59 eV. That share is 1/ε∞, with ε∞ = 3.99 from r²SCAN's linear response for S1, since this one's own ε∞ wasn't calculated. Adding the shift gives 3.59 eV.
The density of states per eV and atom, smeared by 0.1 eV, against the energy in eV from the valence top. An orbital's share counts only what lies in the atoms' spheres. Energies with no states are left out. Columns: total, Cl p, Ag d, Sn s, Sn p, Au d, Tl s, Tl p.
-8.0: 0.14 0.01 0.00 0.04 0.00 0.01 0.00 0.00
-7.8: 0.08 0.01 0.00 0.02 0.00 0.00 0.00 0.00
-7.6: 0.16 0.01 0.00 0.04 0.00 0.00 0.00 0.00
-7.4: 0.21 0.02 0.00 0.06 0.00 0.01 0.00 0.00
-7.2: 0.44 0.05 0.00 0.12 0.00 0.02 0.00 0.00
-7.0: 0.63 0.07 0.00 0.17 0.00 0.03 0.00 0.00
-6.8: 0.11 0.01 0.00 0.03 0.00 0.00 0.00 0.00
-6.6: 0.05 0.01 0.00 0.01 0.00 0.00 0.00 0.00
-6.4: 0.16 0.02 0.00 0.04 0.00 0.00 0.00 0.00
-6.2: 0.01 0.00 0.00 0.00 0.00 0.00 0.00 0.00
-5.4: 0.12 0.01 0.00 0.00 0.01 0.03 0.00 0.00
-5.2: 0.16 0.02 0.00 0.00 0.01 0.03 0.02 0.00
-5.0: 0.32 0.04 0.00 0.00 0.01 0.04 0.06 0.00
-4.8: 0.45 0.07 0.00 0.00 0.03 0.12 0.03 0.00
-4.6: 0.60 0.11 0.01 0.00 0.05 0.15 0.01 0.00
-4.4: 0.84 0.17 0.01 0.00 0.07 0.18 0.01 0.00
-4.2: 1.09 0.23 0.02 0.00 0.08 0.23 0.01 0.00
-4.0: 1.12 0.26 0.03 0.00 0.08 0.19 0.01 0.00
-3.8: 1.25 0.31 0.05 0.00 0.08 0.17 0.00 0.00
-3.6: 1.10 0.26 0.06 0.00 0.05 0.19 0.00 0.00
-3.4: 1.20 0.27 0.07 0.00 0.03 0.29 0.00 0.00
-3.2: 1.16 0.28 0.07 0.00 0.02 0.23 0.00 0.00
-3.0: 1.29 0.34 0.07 0.00 0.02 0.20 0.00 0.00
-2.8: 1.38 0.39 0.07 0.00 0.02 0.20 0.00 0.00
-2.6: 1.34 0.42 0.07 0.00 0.01 0.13 0.00 0.00
-2.4: 1.45 0.49 0.09 0.00 0.01 0.07 0.00 0.00
-2.2: 1.51 0.54 0.09 0.00 0.01 0.05 0.00 0.00
-2.0: 1.62 0.58 0.12 0.00 0.01 0.05 0.01 0.00
-1.8: 1.59 0.55 0.18 0.00 0.01 0.05 0.01 0.00
-1.6: 1.05 0.31 0.22 0.00 0.01 0.04 0.01 0.00
-1.4: 0.55 0.13 0.15 0.00 0.00 0.02 0.03 0.00
-1.2: 0.51 0.11 0.16 0.01 0.01 0.02 0.03 0.00
-1.0: 0.66 0.15 0.17 0.01 0.01 0.03 0.03 0.00
-0.8: 0.50 0.11 0.09 0.03 0.02 0.03 0.01 0.00
-0.6: 0.63 0.14 0.07 0.05 0.04 0.04 0.00 0.00
-0.4: 0.28 0.06 0.03 0.02 0.02 0.02 0.00 0.00
-0.2: 0.15 0.03 0.01 0.02 0.01 0.02 0.00 0.00
0.0: 0.06 0.01 0.00 0.01 0.00 0.01 0.00 0.00
2.0: 0.04 0.01 0.00 0.01 0.00 0.00 0.00 0.00
2.2: 0.26 0.04 0.00 0.04 0.01 0.01 0.00 0.00
2.4: 0.18 0.03 0.00 0.03 0.01 0.00 0.00 0.00
2.6: 0.17 0.03 0.00 0.03 0.01 0.01 0.00 0.00
2.8: 0.02 0.00 0.00 0.00 0.00 0.00 0.00 0.00
3.0: 0.13 0.01 0.00 0.01 0.02 0.00 0.00 0.00
3.2: 0.29 0.03 0.00 0.01 0.05 0.01 0.00 0.00
3.4: 0.33 0.03 0.00 0.02 0.06 0.01 0.00 0.00
3.6: 0.31 0.03 0.00 0.01 0.06 0.01 0.00 0.00
3.8: 0.26 0.02 0.00 0.01 0.06 0.00 0.00 0.00
4.0: 0.40 0.03 0.00 0.01 0.10 0.01 0.00 0.01
4.2: 0.45 0.04 0.00 0.01 0.11 0.01 0.00 0.01
4.4: 0.49 0.04 0.00 0.01 0.12 0.01 0.00 0.02
4.6: 0.56 0.05 0.00 0.01 0.13 0.01 0.00 0.02
4.8: 0.60 0.05 0.00 0.01 0.14 0.01 0.00 0.03
5.0: 0.61 0.06 0.00 0.01 0.14 0.01 0.00 0.04
5.2: 0.60 0.05 0.00 0.01 0.14 0.01 0.00 0.04
5.4: 0.61 0.06 0.00 0.01 0.13 0.01 0.00 0.05
5.6: 0.57 0.05 0.00 0.01 0.12 0.01 0.00 0.06
5.8: 0.50 0.05 0.00 0.01 0.11 0.01 0.00 0.05
6.0: 0.34 0.03 0.00 0.00 0.08 0.00 0.00 0.03
6.2: 0.09 0.01 0.00 0.00 0.02 0.00 0.00 0.01
6.4: 0.20 0.01 0.00 0.00 0.04 0.00 0.00 0.00
6.6: 0.23 0.01 0.00 0.00 0.02 0.00 0.00 0.00
6.8: 0.31 0.02 0.00 0.00 0.02 0.00 0.00 0.00
7.0: 0.42 0.02 0.00 0.00 0.03 0.00 0.00 0.00
7.2: 0.42 0.02 0.00 0.00 0.03 0.00 0.00 0.00
7.4: 0.44 0.02 0.00 0.00 0.03 0.00 0.00 0.00
7.6: 0.40 0.02 0.00 0.00 0.02 0.00 0.00 0.00
7.8: 0.45 0.02 0.00 0.00 0.02 0.00 0.00 0.00

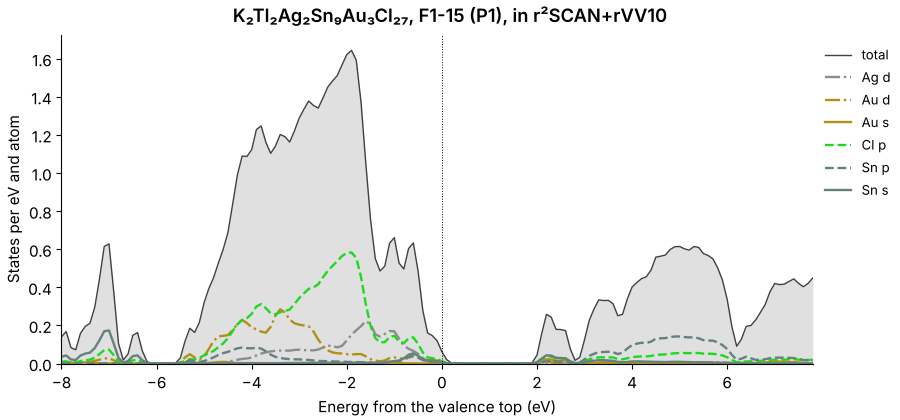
Density of states of F1-15, smeared by 0.1 eV. The gap on the k-mesh is 2.14 eV. The valence top has most weight on Cl p, and the conduction bottom on Sn s. No bands along a path were calculated for this cell of 45 atoms.

F1-51, an ordering of polymorph F1, has 45 atoms in the cell that was calculated.
The relaxation didn't finish. Its last structure:
P1; a 10.311, b 10.498, c 12.577, α 74.3, β 88.9, γ 83.3
K 0.833 0.617 0.601
K 0.588 0.047 0.287
Tl 0.575 0.208 0.873
Tl 0.425 0.715 0.080
Ag 0.860 0.087 0.638
Ag 0.550 0.838 0.747
Sn 0.184 0.130 0.947
Sn 0.119 0.353 0.516
Sn 0.002 0.882 0.285
Sn 0.394 0.714 0.433
Sn 0.242 0.357 0.126
Sn 0.211 0.556 0.804
Sn 0.837 0.419 0.996
Sn 0.871 0.832 0.934
Sn 0.552 0.306 0.495
Au 0.083 0.381 0.950
Au 0.335 0.467 0.469
Au 0.166 0.670 0.353
Cl 0.384 0.090 0.074
Cl 0.147 0.898 0.035
Cl 0.310 0.084 0.794
Cl 0.381 0.437 0.721
Cl 0.028 0.356 0.695
Cl 0.055 0.140 0.512
Cl 0.938 0.498 0.408
Cl 0.847 0.908 0.429
Cl 0.827 0.881 0.157
Cl 0.534 0.710 0.589
Cl 0.321 0.943 0.403
Cl 0.570 0.737 0.303
Cl 0.702 0.285 0.354
Cl 0.346 0.264 0.308
Cl 0.440 0.438 0.032
Cl 0.329 0.738 0.830
Cl 0.163 0.572 0.172
Cl 0.122 0.696 0.628
Cl 0.039 0.109 0.219
Cl 0.728 0.226 0.080
Cl 0.690 0.515 0.838
Cl 0.751 0.560 0.107
Cl 0.620 0.890 0.932
Cl 0.817 0.843 0.721
Cl 0.891 0.079 0.859
Cl 0.546 0.067 0.569
Cl 0.716 0.319 0.628
K has 8 or 9 Cl at 3.12–3.62 Å; Tl has 7 or 9 Cl at 3.11–3.67 Å; Ag has 4 or 5 Cl at 2.56–2.81 Å; Sn has 3 or 4 Cl at 2.36–3.00 Å; Au has 2 or 4 Cl at 2.75–4.00 Å (uncounted ones from 3.55); Sn–Au contacts of 2.59–2.61 Å.
By those neighbours, the K polyhedra share corners with one another and form isolated groups; the Tl polyhedra share corners with one another and form chains; the Ag polyhedra share corners with one another and form isolated groups; the Sn polyhedra share corners with one another and form isolated groups; the Au polyhedra share corners with one another and form isolated groups. All the bonds between cations and anions together form a three-dimensional network.
Volume 28.92 Å³/atom. Energy +6.3 meV/atom above DFT's lowest, where the learned potential had +6.7 above its own lowest of these.
On the final k-mesh, 3×3×2, the largest force is 0.056 eV/Å.
The gap is 2.01 eV, and direct to within 0.005 eV.
The valence top lies at k = (0.333, 0.000, 0.500) in the calculated cell's axes, and is 33% Cl p, 24% Au d, 21% Sn s, 13% Sn p and 5% Au p. Its inverse masses along x, y and z are 0.02, 1.17 and 0.92 per electron mass.
The conduction bottom lies at k = (0.000, 0.333, 0.500) in the calculated cell's axes, and is 28% Sn s, 25% Cl p, 16% Au s, 9% Au d and 8% Sn p. Its inverse masses along x, y and z are 0.41, 0.05 and 0.30 per electron mass.
The relaxation and the bands in r²SCAN+rVV10 took 10374 s on 16 CPU cores (AMD EPYC), not counting earlier runs of it.
In our DFT code, on that code's own k-mesh, r²SCAN without rVV10 gives a gap of 2.02 eV and the hybrid with 25.0% exact exchange 3.44 eV. That share is 1/ε∞, with ε∞ = 3.99 from r²SCAN's linear response for S1, since this one's own ε∞ wasn't calculated. Adding the shift gives 3.43 eV.

F1-6, an ordering of polymorph F1, has 45 atoms in the cell that was calculated.
Its relaxation, from the learned potential's structure, with the volume in Å³/atom, the pressure in GPa, the largest force in eV/Å and the energy in meV/atom above the last step's:
29.008 +0.88 0.339 +2.85
29.592 +0.64 0.325 +3.29
28.746 +0.19 0.055 +0.33
28.973 +0.02 0.052 +0.14
28.869 +0.06 0.020 -0.01
28.645 +0.31 0.356 +0.07
28.369 +0.25 0.118 +0.76
28.724 +0.09 0.066 +0.19
28.776 +0.02 0.052 +0.04
28.698 +0.10 0.024 0.00
Relaxed:
P1; a 10.189, b 10.528, c 12.798, α 72.4, β 87.5, γ 80.8
K 0.590 0.193 0.872
K 0.511 0.777 0.776
Tl 0.950 0.023 0.641
Tl 0.589 0.041 0.306
Ag 0.834 0.545 0.647
Ag 0.437 0.755 0.085
Sn 0.205 0.126 0.956
Sn 0.101 0.402 0.482
Sn 0.014 0.887 0.288
Sn 0.419 0.700 0.436
Sn 0.237 0.405 0.109
Sn 0.157 0.573 0.784
Sn 0.836 0.396 0.000
Sn 0.877 0.806 0.965
Sn 0.558 0.280 0.512
Au 0.088 0.377 0.949
Au 0.347 0.458 0.470
Au 0.180 0.670 0.357
Cl 0.400 0.109 0.071
Cl 0.192 0.885 0.045
Cl 0.340 0.086 0.802
Cl 0.379 0.513 0.715
Cl 0.045 0.317 0.676
Cl 0.067 0.217 0.424
Cl 0.885 0.538 0.432
Cl 0.869 0.938 0.429
Cl 0.832 0.884 0.176
Cl 0.609 0.707 0.546
Cl 0.319 0.920 0.441
Cl 0.542 0.756 0.264
Cl 0.705 0.288 0.362
Cl 0.370 0.304 0.274
Cl 0.401 0.556 0.015
Cl 0.191 0.793 0.791
Cl 0.102 0.566 0.189
Cl 0.058 0.665 0.602
Cl 0.056 0.111 0.199
Cl 0.700 0.228 0.085
Cl 0.695 0.475 0.831
Cl 0.739 0.551 0.096
Cl 0.621 0.880 0.962
Cl 0.832 0.768 0.776
Cl 0.898 0.057 0.877
Cl 0.573 0.039 0.576
Cl 0.717 0.290 0.642
K has 7 or 9 Cl at 3.11–3.57 Å; Tl has 7 or 9 Cl at 3.11–3.55 Å; Ag has 4 or 6 Cl at 2.58–3.12 Å; Sn has 3 or 4 Cl at 2.36–3.04 Å; Au has 2 to 7 Cl at 2.88–4.22 Å (uncounted ones from 3.48); Sn–Au contacts of 2.56–2.58 Å.
By those neighbours, the K polyhedra share corners and edges with one another and form chains; the Tl polyhedra share corners with one another and form isolated groups; no two Ag share an anion; the Sn polyhedra share corners with one another and form isolated groups; the Au polyhedra share corners with one another and form chains. All the bonds between cations and anions together form a three-dimensional network.

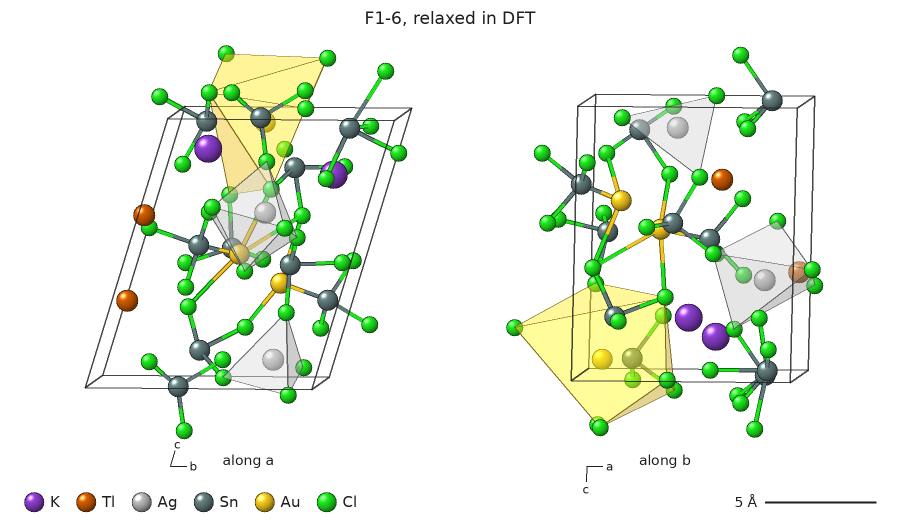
F1-6, relaxed in DFT, seen along a (left) and along b (right), with its conventional cell outlined. Polyhedra are drawn round Ag and Au where four to nine neighbours enclose it, and the bonds of K and Tl are left out.

Volume 28.70 Å³/atom. Energy +1.9 meV/atom above DFT's lowest, where the learned potential had +1.9 above its own lowest of these.
On the final k-mesh, 3×3×2, the largest force is 0.037 eV/Å.
The gap is 2.14 eV, and direct.
The valence top lies at k = (0.000, 0.000, 0.500) in the calculated cell's axes, and is 33% Cl p, 23% Au d, 17% Sn s, 13% Sn p and 6% Au p. Its inverse masses along x, y and z are 0.04, 0.90 and 0.86 per electron mass.
The conduction bottom lies at k = (0.000, 0.000, 0.500) in the calculated cell's axes, and is 31% Sn s, 26% Cl p, 14% Au s, 8% Au d and 7% Sn p. Its inverse masses along x, y and z are 0.45, 0.41 and 0.26 per electron mass.
The relaxation and the bands in r²SCAN+rVV10 took 9698 s on 16 CPU cores (AMD EPYC).
In our DFT code, on that code's own k-mesh, r²SCAN without rVV10 gives a gap of 2.14 eV and the hybrid with 25.0% exact exchange 3.57 eV. That share is 1/ε∞, with ε∞ = 3.99 from r²SCAN's linear response for S1, since this one's own ε∞ wasn't calculated. Adding the shift gives 3.56 eV.
The density of states per eV and atom, smeared by 0.1 eV, against the energy in eV from the valence top. An orbital's share counts only what lies in the atoms' spheres. Energies with no states are left out. Columns: total, Cl p, Ag d, Sn s, Sn p, Au d, Tl s, Tl p.
-8.0: 0.03 0.00 0.00 0.01 0.00 0.00 0.00 0.00
-7.8: 0.17 0.01 0.00 0.04 0.00 0.01 0.00 0.00
-7.6: 0.08 0.01 0.00 0.02 0.00 0.00 0.00 0.00
-7.4: 0.24 0.02 0.00 0.06 0.00 0.01 0.00 0.00
-7.2: 0.39 0.04 0.00 0.11 0.00 0.02 0.00 0.00
-7.0: 0.49 0.06 0.00 0.14 0.00 0.02 0.00 0.00
-6.8: 0.35 0.04 0.00 0.10 0.00 0.02 0.00 0.00
-6.6: 0.03 0.00 0.00 0.01 0.00 0.00 0.00 0.00
-6.4: 0.01 0.00 0.00 0.00 0.00 0.00 0.00 0.00
-6.2: 0.17 0.02 0.00 0.04 0.00 0.00 0.00 0.00
-6.0: 0.04 0.01 0.00 0.01 0.00 0.00 0.00 0.00
-5.4: 0.14 0.02 0.00 0.00 0.01 0.04 0.00 0.00
-5.2: 0.09 0.01 0.00 0.00 0.01 0.03 0.00 0.00
-5.0: 0.20 0.03 0.00 0.00 0.01 0.04 0.03 0.00
-4.8: 0.32 0.04 0.00 0.00 0.02 0.07 0.04 0.00
-4.6: 0.50 0.08 0.01 0.00 0.04 0.09 0.04 0.00
-4.4: 0.83 0.16 0.01 0.00 0.07 0.18 0.01 0.00
-4.2: 0.96 0.20 0.02 0.00 0.08 0.21 0.01 0.00
-4.0: 1.16 0.27 0.03 0.00 0.09 0.19 0.01 0.00
-3.8: 1.06 0.26 0.03 0.00 0.08 0.15 0.01 0.00
-3.6: 1.07 0.25 0.06 0.00 0.05 0.19 0.00 0.00
-3.4: 1.20 0.26 0.07 0.00 0.03 0.28 0.00 0.00
-3.2: 1.12 0.26 0.07 0.00 0.03 0.23 0.00 0.00
-3.0: 1.17 0.31 0.07 0.00 0.02 0.18 0.00 0.00
-2.8: 1.33 0.36 0.07 0.00 0.02 0.22 0.00 0.00
-2.6: 1.41 0.40 0.08 0.00 0.02 0.21 0.00 0.00
-2.4: 1.42 0.45 0.09 0.00 0.01 0.11 0.00 0.00
-2.2: 1.51 0.51 0.10 0.00 0.01 0.07 0.01 0.00
-2.0: 1.68 0.58 0.14 0.00 0.01 0.05 0.01 0.00
-1.8: 1.64 0.56 0.19 0.00 0.01 0.05 0.01 0.00
-1.6: 1.38 0.47 0.19 0.00 0.01 0.03 0.01 0.00
-1.4: 0.78 0.24 0.15 0.00 0.00 0.02 0.02 0.00
-1.2: 0.51 0.13 0.14 0.00 0.00 0.01 0.02 0.00
-1.0: 0.71 0.17 0.18 0.01 0.01 0.02 0.04 0.00
-0.8: 0.56 0.13 0.13 0.02 0.02 0.03 0.01 0.00
-0.6: 0.44 0.09 0.04 0.03 0.03 0.03 0.00 0.00
-0.4: 0.52 0.12 0.02 0.06 0.04 0.04 0.00 0.00
-0.2: 0.19 0.04 0.01 0.02 0.01 0.02 0.00 0.00
0.0: 0.09 0.02 0.00 0.01 0.01 0.01 0.00 0.00
2.0: 0.03 0.00 0.00 0.01 0.00 0.00 0.00 0.00
2.2: 0.18 0.03 0.00 0.03 0.01 0.01 0.00 0.00
2.4: 0.15 0.02 0.00 0.03 0.01 0.00 0.00 0.00
2.6: 0.09 0.01 0.00 0.02 0.00 0.00 0.00 0.00
2.8: 0.16 0.02 0.00 0.03 0.01 0.01 0.00 0.00
3.0: 0.11 0.01 0.00 0.01 0.01 0.00 0.00 0.00
3.2: 0.22 0.02 0.00 0.01 0.04 0.00 0.00 0.00
3.4: 0.40 0.04 0.00 0.02 0.07 0.01 0.00 0.00
3.6: 0.34 0.04 0.00 0.02 0.06 0.01 0.00 0.00
3.8: 0.13 0.01 0.00 0.01 0.02 0.00 0.00 0.00
4.0: 0.28 0.02 0.00 0.01 0.06 0.00 0.00 0.01
4.2: 0.37 0.03 0.00 0.01 0.08 0.01 0.00 0.01
4.4: 0.45 0.04 0.00 0.01 0.10 0.01 0.00 0.02
4.6: 0.57 0.05 0.00 0.01 0.12 0.01 0.00 0.03
4.8: 0.67 0.06 0.00 0.01 0.16 0.01 0.00 0.03
5.0: 0.62 0.05 0.00 0.01 0.16 0.01 0.00 0.03
5.2: 0.62 0.05 0.00 0.01 0.16 0.01 0.00 0.03
5.4: 0.60 0.05 0.00 0.01 0.14 0.01 0.00 0.04
5.6: 0.63 0.06 0.00 0.01 0.14 0.01 0.00 0.06
5.8: 0.50 0.05 0.00 0.01 0.11 0.01 0.00 0.04
6.0: 0.43 0.04 0.00 0.00 0.09 0.01 0.00 0.04
6.2: 0.22 0.02 0.00 0.00 0.05 0.00 0.00 0.02
6.4: 0.11 0.01 0.00 0.00 0.02 0.00 0.00 0.00
6.6: 0.14 0.01 0.00 0.00 0.02 0.00 0.00 0.00
6.8: 0.25 0.01 0.00 0.00 0.02 0.00 0.00 0.00
7.0: 0.41 0.02 0.00 0.00 0.03 0.00 0.00 0.00
7.2: 0.46 0.02 0.00 0.00 0.04 0.00 0.00 0.00
7.4: 0.43 0.02 0.00 0.00 0.03 0.00 0.00 0.00
7.6: 0.45 0.02 0.00 0.00 0.03 0.00 0.00 0.00
7.8: 0.40 0.02 0.00 0.00 0.02 0.00 0.00 0.00

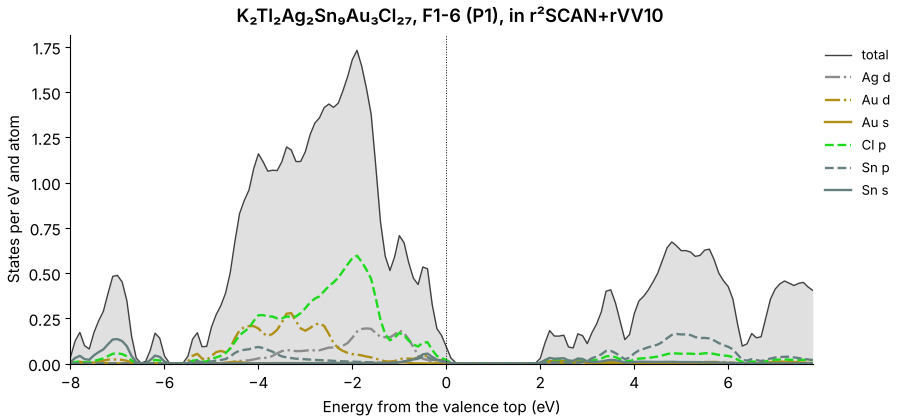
Density of states of F1-6, smeared by 0.1 eV. The gap on the k-mesh is 2.14 eV. The valence top has most weight on Cl p, and the conduction bottom on Sn s. No bands along a path were calculated for this cell of 45 atoms.

F1-SQS, a special quasirandom structure of polymorph F1, has 45 atoms in the cell that was calculated.
Relaxed:
P1; a 10.477, b 10.594, c 12.815, α 87.1, β 67.6, γ 84.3
K 0.928 0.120 0.363
K 0.183 0.531 0.207
Tl 0.266 0.728 0.757
Tl 0.998 0.408 0.684
Ag 0.626 0.908 0.077
Ag 0.464 0.164 0.379
Sn 0.878 0.786 0.063
Sn 0.594 0.896 0.530
Sn 0.072 0.979 0.687
Sn 0.355 0.583 0.470
Sn 0.631 0.761 0.891
Sn 0.347 0.907 0.220
Sn 0.621 0.169 0.033
Sn 0.180 0.107 0.997
Sn 0.706 0.453 0.518
Au 0.930 0.370 0.992
Au 0.545 0.662 0.532
Au 0.391 0.499 0.836
Cl 0.951 0.654 0.889
Cl 0.128 0.818 0.002
Cl 0.881 0.621 0.200
Cl 0.423 0.636 0.264
Cl 0.684 0.966 0.331
Cl 0.791 0.947 0.563
Cl 0.441 0.085 0.595
Cl 0.043 0.149 0.560
Cl 0.102 0.149 0.811
Cl 0.278 0.376 0.455
Cl 0.117 0.677 0.551
Cl 0.321 0.418 0.706
Cl 0.701 0.304 0.664
Cl 0.746 0.642 0.720
Cl 0.444 0.584 0.975
Cl 0.121 0.828 0.277
Cl 0.472 0.887 0.816
Cl 0.328 0.946 0.411
Cl 0.818 0.985 0.816
Cl 0.750 0.361 0.932
Cl 0.504 0.306 0.196
Cl 0.471 0.226 0.930
Cl 0.124 0.360 0.035
Cl 0.233 0.129 0.206
Cl 0.928 0.095 0.118
Cl 0.959 0.432 0.428
Cl 0.678 0.313 0.384
K has 6 or 8 Cl at 3.03–3.52 Å; Tl has 5 or 10 Cl at 3.07–3.67 Å; Ag has 3 or 6 Cl at 2.63–3.90 Å (uncounted ones from 3.91); Sn has 3 or 4 Cl at 2.37–2.96 Å (uncounted ones from 2.98); Au has 2 or 10 Cl at 2.29–4.39 Å (uncounted ones from 3.22); Sn–Au contacts of 2.57 Å.
By those neighbours, the K polyhedra share corners with one another and form chains; the Tl polyhedra share faces with one another and form isolated groups; the Ag polyhedra share corners with one another and form isolated groups; the Sn polyhedra share corners with one another and form isolated groups; the Au polyhedra share corners with one another and form isolated groups. All the bonds between cations and anions together form a three-dimensional network.
Volume 29.07 Å³/atom. Energy +50.2 meV/atom above DFT's lowest, where the learned potential had +54.6 above its own lowest of these.
On the final k-mesh, 3×2×2, the largest force is 0.032 eV/Å.
The gap is 2.21 eV, and the smallest direct one 2.27 eV.
The valence top lies at k = (0.333, 0.500, 0.000) in the calculated cell's axes, and is 32% Cl p, 20% Sn s, 19% Au d, 10% Sn p and 6% Tl s. Its inverse masses along x, y and z are 0.22, 0.44 and 0.66 per electron mass.
The conduction bottom lies at k = (0.000, 0.000, 0.000) in the calculated cell's axes, and is 28% Sn s, 26% Cl p, 16% Sn p, 13% Ag s and 5% Cl s. Its inverse masses along x, y and z are 0.66, 0.48 and 0.18 per electron mass.
The relaxation and the bands in r²SCAN+rVV10 took 13477 s on 16 CPU cores (AMD EPYC).
In our DFT code, on that code's own k-mesh, r²SCAN without rVV10 gives a gap of 2.21 eV and the hybrid with 25.0% exact exchange 3.63 eV. That share is 1/ε∞, with ε∞ = 3.99 from r²SCAN's linear response for S1, since this one's own ε∞ wasn't calculated. Adding the shift gives 3.63 eV.

S1, an ordered state of polymorph S2, has 45 atoms in the cell that was calculated.
Its relaxation, from the learned potential's structure, with the volume in Å³/atom, the pressure in GPa, the largest force in eV/Å and the energy in meV/atom above the last step's:
28.913 +0.89 0.305 +2.37
29.495 +0.63 0.317 +2.67
29.126 +0.01 0.152 +0.31
28.996 0.00 0.047 +0.10
28.987 +0.12 0.052 +0.02
29.053 +0.25 0.222 +0.05
29.163 0.00 0.106 +0.05
29.154 -0.01 0.028 +0.04
29.034 +0.05 0.029 0.00
Relaxed:
P1; a 10.186, b 10.549, c 12.934, α 106.7, β 91.3, γ 100.1
K 0.163 0.677 0.384
K 0.525 0.789 0.987
Tl 0.418 0.055 0.717
Tl 0.720 0.907 0.373
Ag 0.071 0.097 0.322
Ag 0.392 0.181 0.109
Sn 0.803 0.118 0.032
Sn 0.906 0.385 0.493
Sn 0.005 0.893 0.720
Sn 0.597 0.687 0.600
Sn 0.766 0.405 0.863
Sn 0.776 0.510 0.196
Sn 0.159 0.421 0.021
Sn 0.093 0.843 0.051
Sn 0.448 0.272 0.490
Au 0.898 0.375 0.032
Au 0.669 0.445 0.548
Au 0.841 0.664 0.665
Cl 0.563 0.079 0.947
Cl 0.814 0.886 0.922
Cl 0.716 0.035 0.181
Cl 0.591 0.357 0.241
Cl 0.965 0.348 0.306
Cl 0.959 0.170 0.503
Cl 0.118 0.530 0.564
Cl 0.137 0.927 0.572
Cl 0.194 0.906 0.847
Cl 0.473 0.665 0.432
Cl 0.681 0.924 0.625
Cl 0.427 0.726 0.722
Cl 0.304 0.282 0.632
Cl 0.696 0.244 0.687
Cl 0.590 0.523 0.845
Cl 0.641 0.664 0.158
Cl 0.941 0.546 0.796
Cl 0.836 0.645 0.388
Cl 0.984 0.123 0.790
Cl 0.314 0.270 0.952
Cl 0.291 0.522 0.190
Cl 0.252 0.586 0.933
Cl 0.332 0.940 0.133
Cl 0.025 0.839 0.249
Cl 0.073 0.095 0.107
Cl 0.445 0.032 0.440
Cl 0.293 0.271 0.345
K has 7 or 8 Cl at 3.04–3.54 Å; Tl has 8 or 9 Cl at 3.16–3.62 Å; Ag has 4 Cl at 2.56–2.85 Å; Sn has 3 or 4 Cl at 2.38–3.05 Å (uncounted ones from 2.97); Au has 1 to 9 Cl at 2.65–4.35 Å (uncounted ones from 3.50); Sn–Au contacts of 2.58–2.59 Å.
By those neighbours, no two K share an anion; the Tl polyhedra share edges with one another and form isolated groups; no two Ag share an anion; the Sn polyhedra share corners with one another and form isolated groups; the Au polyhedra share corners with one another and form isolated groups. All the bonds between cations and anions together form a three-dimensional network.

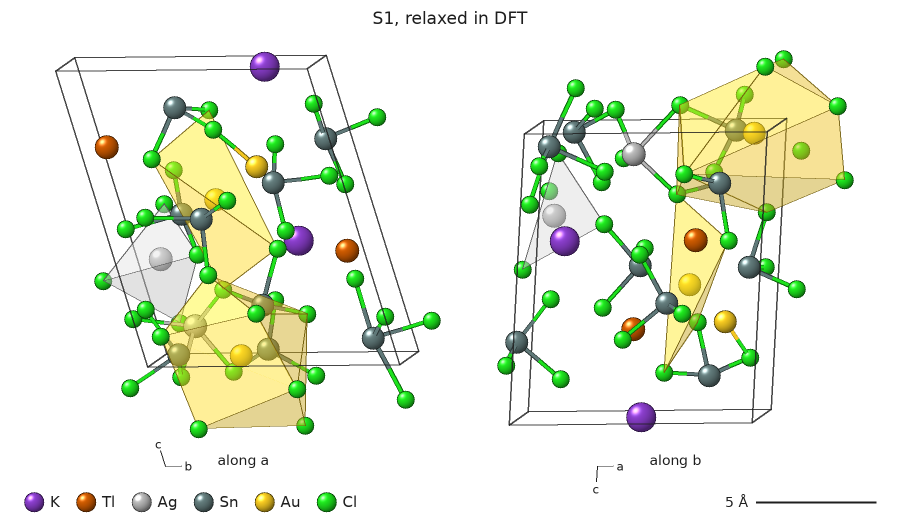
S1, relaxed in DFT, seen along a (left) and along b (right), with its conventional cell outlined. Polyhedra are drawn round Ag and Au where four to nine neighbours enclose it, and the bonds of K and Tl are left out.

Volume 29.03 Å³/atom. Energy 0.0 meV/atom above DFT's lowest, where the learned potential had 0.0 above its own lowest of these.
On the final k-mesh, 3×3×2, the largest force is 0.049 eV/Å.
The gap is 2.33 eV, and direct.
The valence top lies at k = (0.000, 0.000, 0.500) in the calculated cell's axes, and is 33% Cl p, 24% Au d, 16% Sn s, 12% Sn p and 7% Au p. Its inverse masses along x, y and z are 0.10, 0.38 and 0.98 per electron mass.
The conduction bottom lies at k = (0.000, 0.000, 0.500) in the calculated cell's axes, and is 33% Sn s, 25% Cl p, 15% Au s, 9% Sn p and 5% Cl s. Its inverse masses along x, y and z are 0.78, 0.33 and 0.94 per electron mass.
The relaxation and the bands in r²SCAN+rVV10 took 20389 s on 16 CPU cores (AMD EPYC).
In our DFT code, on that code's own k-mesh, r²SCAN without rVV10 gives a gap of 2.33 eV and the hybrid with 25.0% exact exchange 3.79 eV. That share is 1/ε∞, with ε∞ = 3.99 from r²SCAN's linear response for this state. Adding the shift gives 3.79 eV.
The density of states per eV and atom, smeared by 0.1 eV, against the energy in eV from the valence top. An orbital's share counts only what lies in the atoms' spheres. Energies with no states are left out. Columns: total, Cl p, Ag d, Sn s, Sn p, Au d, Tl s.
-7.8: 0.12 0.01 0.00 0.03 0.00 0.01 0.00
-7.6: 0.12 0.01 0.00 0.03 0.00 0.00 0.00
-7.4: 0.18 0.02 0.00 0.05 0.00 0.00 0.00
-7.2: 0.24 0.02 0.00 0.07 0.00 0.01 0.00
-7.0: 0.58 0.07 0.00 0.16 0.00 0.03 0.00
-6.8: 0.51 0.06 0.00 0.14 0.00 0.02 0.00
-6.6: 0.03 0.00 0.00 0.01 0.00 0.00 0.00
-6.4: 0.10 0.01 0.00 0.03 0.00 0.00 0.00
-6.2: 0.12 0.01 0.00 0.03 0.00 0.00 0.00
-5.4: 0.01 0.00 0.00 0.00 0.00 0.00 0.00
-5.2: 0.16 0.02 0.00 0.00 0.01 0.05 0.00
-5.0: 0.17 0.02 0.00 0.00 0.01 0.03 0.03
-4.8: 0.33 0.04 0.00 0.00 0.01 0.04 0.07
-4.6: 0.48 0.07 0.00 0.00 0.04 0.13 0.02
-4.4: 0.68 0.13 0.01 0.00 0.06 0.15 0.01
-4.2: 0.89 0.18 0.01 0.00 0.07 0.20 0.01
-4.0: 1.11 0.24 0.02 0.00 0.09 0.23 0.01
-3.8: 1.17 0.29 0.04 0.00 0.08 0.16 0.01
-3.6: 1.21 0.31 0.05 0.00 0.08 0.16 0.01
-3.4: 1.05 0.24 0.06 0.00 0.04 0.23 0.00
-3.2: 1.11 0.25 0.06 0.00 0.03 0.27 0.00
-3.0: 1.21 0.32 0.07 0.00 0.03 0.19 0.00
-2.8: 1.33 0.37 0.08 0.00 0.02 0.18 0.00
-2.6: 1.38 0.39 0.07 0.00 0.02 0.21 0.00
-2.4: 1.35 0.42 0.07 0.00 0.01 0.14 0.00
-2.2: 1.58 0.54 0.08 0.00 0.01 0.08 0.00
-2.0: 1.68 0.60 0.09 0.00 0.01 0.07 0.01
-1.8: 1.66 0.59 0.14 0.00 0.01 0.06 0.01
-1.6: 1.35 0.46 0.16 0.00 0.01 0.04 0.01
-1.4: 0.97 0.26 0.25 0.00 0.01 0.03 0.03
-1.2: 0.50 0.12 0.13 0.00 0.00 0.01 0.04
-1.0: 0.57 0.12 0.22 0.01 0.01 0.02 0.01
-0.8: 0.54 0.11 0.14 0.02 0.01 0.03 0.01
-0.6: 0.58 0.12 0.10 0.04 0.03 0.04 0.00
-0.4: 0.50 0.11 0.05 0.04 0.03 0.04 0.00
-0.2: 0.32 0.07 0.03 0.03 0.02 0.03 0.00
0.0: 0.13 0.03 0.01 0.01 0.01 0.02 0.00
0.2: 0.01 0.00 0.00 0.00 0.00 0.00 0.00
2.2: 0.03 0.00 0.00 0.01 0.00 0.00 0.00
2.4: 0.22 0.03 0.00 0.04 0.01 0.01 0.00
2.6: 0.22 0.03 0.00 0.04 0.01 0.01 0.00
2.8: 0.18 0.03 0.00 0.03 0.01 0.01 0.00
3.0: 0.05 0.01 0.00 0.00 0.01 0.00 0.00
3.2: 0.18 0.02 0.00 0.01 0.03 0.00 0.00
3.4: 0.21 0.02 0.00 0.01 0.04 0.00 0.00
3.6: 0.42 0.04 0.00 0.02 0.08 0.01 0.00
3.8: 0.27 0.03 0.00 0.01 0.05 0.00 0.00
4.0: 0.31 0.03 0.00 0.01 0.07 0.00 0.00
4.2: 0.41 0.03 0.00 0.01 0.09 0.01 0.00
4.4: 0.53 0.04 0.00 0.01 0.12 0.01 0.00
4.6: 0.54 0.05 0.00 0.01 0.12 0.01 0.00
4.8: 0.58 0.05 0.00 0.01 0.12 0.01 0.00
5.0: 0.63 0.05 0.00 0.01 0.14 0.01 0.00
5.2: 0.66 0.06 0.00 0.01 0.16 0.01 0.00
5.4: 0.63 0.06 0.00 0.01 0.15 0.01 0.00
5.6: 0.57 0.05 0.00 0.01 0.14 0.01 0.00
5.8: 0.46 0.04 0.00 0.00 0.12 0.01 0.00
6.0: 0.41 0.04 0.00 0.01 0.11 0.01 0.00
6.2: 0.23 0.02 0.00 0.00 0.05 0.00 0.00
6.4: 0.06 0.01 0.00 0.00 0.01 0.00 0.00
6.6: 0.17 0.01 0.00 0.00 0.03 0.00 0.00
6.8: 0.29 0.02 0.00 0.00 0.03 0.00 0.00
7.0: 0.36 0.02 0.00 0.00 0.03 0.00 0.00
7.2: 0.39 0.02 0.00 0.00 0.03 0.00 0.00
7.4: 0.45 0.02 0.00 0.00 0.03 0.00 0.00
7.6: 0.44 0.02 0.00 0.00 0.03 0.00 0.00
7.8: 0.50 0.02 0.00 0.00 0.02 0.00 0.00

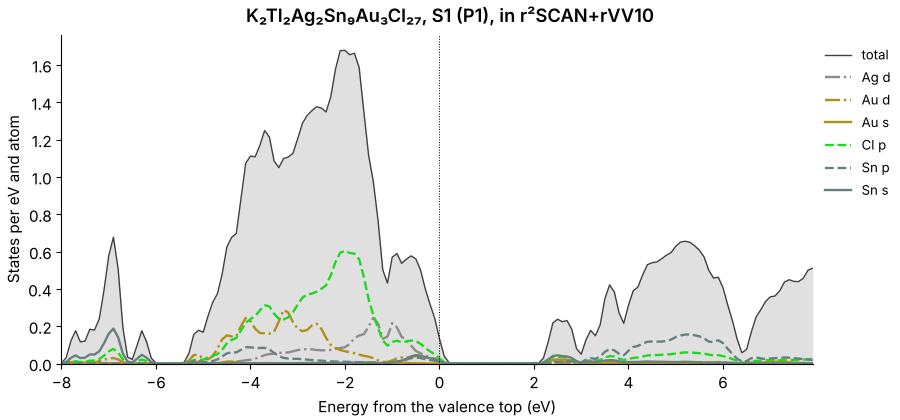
Density of states of S1, smeared by 0.1 eV. The gap on the k-mesh is 2.33 eV. The valence top has most weight on Cl p, and the conduction bottom on Sn s. No bands along a path were calculated for this cell of 45 atoms.

S13, an ordered state, has 45 atoms in the cell that was calculated.
Its relaxation, from the learned potential's structure, with the volume in Å³/atom, the pressure in GPa, the largest force in eV/Å and the energy in meV/atom above the last step's:
28.979 +0.89 0.306 +2.46
29.562 +0.60 0.289 +2.78
29.061 +0.06 0.057 +0.11
29.040 +0.03 0.082 +0.07
29.086 +0.03 0.013 0.00
Relaxed:
P1; a 10.187, b 10.553, c 12.743, α 105.4, β 91.1, γ 97.1
K 0.407 0.165 0.125
K 0.403 0.045 0.708
Tl 0.182 0.661 0.387
Tl 0.744 0.925 0.367
Ag 0.102 0.115 0.339
Ag 0.458 0.661 0.037
Sn 0.793 0.111 0.023
Sn 0.899 0.384 0.499
Sn 0.998 0.885 0.722
Sn 0.596 0.705 0.585
Sn 0.738 0.417 0.877
Sn 0.803 0.517 0.203
Sn 0.148 0.403 0.986
Sn 0.096 0.831 0.062
Sn 0.450 0.294 0.500
Au 0.897 0.360 0.028
Au 0.664 0.461 0.551
Au 0.829 0.671 0.666
Cl 0.576 0.079 0.923
Cl 0.827 0.883 0.940
Cl 0.692 0.061 0.182
Cl 0.608 0.399 0.256
Cl 0.961 0.339 0.309
Cl 0.960 0.172 0.514
Cl 0.104 0.523 0.571
Cl 0.134 0.916 0.572
Cl 0.184 0.892 0.847
Cl 0.501 0.696 0.407
Cl 0.673 0.939 0.619
Cl 0.402 0.729 0.683
Cl 0.297 0.281 0.636
Cl 0.661 0.260 0.703
Cl 0.580 0.566 0.858
Cl 0.687 0.689 0.150
Cl 0.915 0.535 0.796
Cl 0.858 0.655 0.393
Cl 0.966 0.112 0.786
Cl 0.305 0.251 0.920
Cl 0.292 0.511 0.151
Cl 0.236 0.563 0.893
Cl 0.344 0.870 0.118
Cl 0.050 0.863 0.272
Cl 0.097 0.083 0.113
Cl 0.454 0.059 0.431
Cl 0.293 0.309 0.357
K has 7 or 9 Cl at 3.08–3.63 Å; Tl has 7 or 8 Cl at 3.13–3.72 Å; Ag has 5 Cl at 2.56–3.01 Å; Sn has 3 Cl at 2.37–2.67 Å; Au has 1 to 8 Cl at 2.66–4.26 Å (uncounted ones from 3.46); Sn–Au contacts of 2.58–2.59 Å.
By those neighbours, the K polyhedra share edges with one another and form isolated groups; the Tl polyhedra share corners and edges with one another and form chains; no two Ag share an anion; no two Sn share an anion; the Au polyhedra share corners with one another and form chains. All the bonds between cations and anions together form a three-dimensional network.

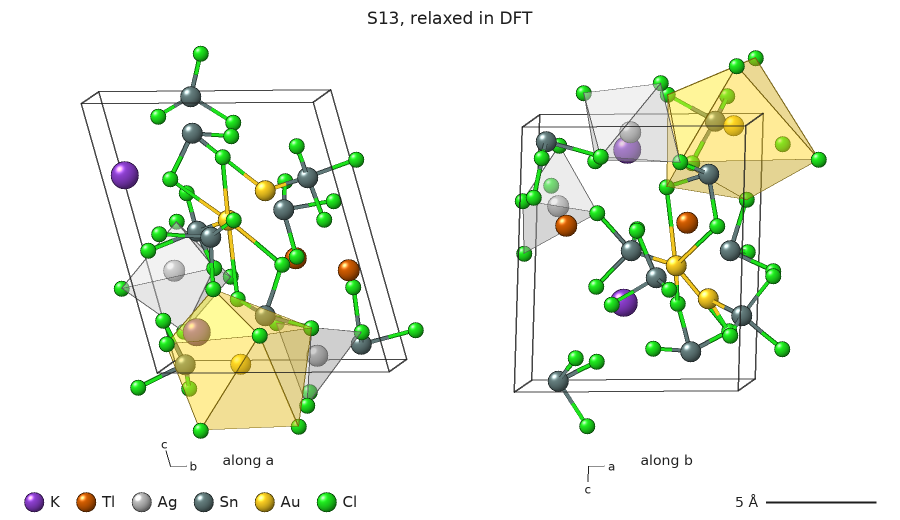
S13, relaxed in DFT, seen along a (left) and along b (right), with its conventional cell outlined. Polyhedra are drawn round Ag and Au where four to nine neighbours enclose it, and the bonds of K and Tl are left out.

Volume 29.09 Å³/atom. Energy +2.2 meV/atom above DFT's lowest, where the learned potential had +2.3 above its own lowest of these.
On the final k-mesh, 3×3×2, the largest force is 0.047 eV/Å.
The gap is 2.26 eV, and the smallest direct one 2.27 eV.
The valence top lies at k = (0.333, 0.000, 0.500) in the calculated cell's axes, and is 32% Cl p, 22% Au d, 16% Sn s, 11% Sn p and 10% Ag d. Its inverse masses along x, y and z are 0.06, 0.49 and 0.71 per electron mass.
The conduction bottom lies at k = (0.000, 0.000, 0.500) in the calculated cell's axes, and is 34% Sn s, 26% Cl p, 17% Au s, 10% Sn p and 5% Cl s. Its inverse masses along x, y and z are 1.00, 0.40 and 0.59 per electron mass.
The relaxation and the bands in r²SCAN+rVV10 took 14268 s on 16 CPU cores (AMD EPYC).
In our DFT code, on that code's own k-mesh, r²SCAN without rVV10 gives a gap of 2.26 eV and the hybrid with 25.0% exact exchange 3.73 eV. That share is 1/ε∞, with ε∞ = 3.99 from r²SCAN's linear response for S1, since this one's own ε∞ wasn't calculated. Adding the shift gives 3.73 eV.
The density of states per eV and atom, smeared by 0.1 eV, against the energy in eV from the valence top. An orbital's share counts only what lies in the atoms' spheres. Energies with no states are left out. Columns: total, Cl p, Ag d, Sn s, Sn p, Au d, Tl s.
-8.0: 0.01 0.00 0.00 0.00 0.00 0.00 0.00
-7.8: 0.14 0.01 0.00 0.04 0.00 0.01 0.00
-7.6: 0.10 0.01 0.00 0.02 0.00 0.00 0.00
-7.4: 0.19 0.02 0.00 0.05 0.00 0.00 0.00
-7.2: 0.27 0.03 0.00 0.08 0.00 0.01 0.00
-7.0: 0.58 0.07 0.00 0.16 0.00 0.03 0.00
-6.8: 0.45 0.05 0.00 0.13 0.00 0.02 0.00
-6.6: 0.05 0.01 0.00 0.01 0.00 0.00 0.00
-6.4: 0.08 0.01 0.00 0.02 0.00 0.00 0.00
-6.2: 0.14 0.02 0.00 0.04 0.00 0.00 0.00
-5.4: 0.02 0.00 0.00 0.00 0.00 0.00 0.00
-5.2: 0.18 0.02 0.00 0.00 0.01 0.05 0.01
-5.0: 0.20 0.03 0.00 0.00 0.01 0.02 0.04
-4.8: 0.29 0.04 0.00 0.00 0.01 0.04 0.05
-4.6: 0.53 0.08 0.00 0.00 0.04 0.13 0.03
-4.4: 0.60 0.11 0.01 0.00 0.05 0.13 0.01
-4.2: 0.90 0.17 0.02 0.00 0.07 0.22 0.00
-4.0: 1.11 0.24 0.02 0.00 0.09 0.21 0.01
-3.8: 1.15 0.29 0.04 0.00 0.08 0.15 0.00
-3.6: 1.24 0.31 0.05 0.00 0.07 0.17 0.01
-3.4: 1.16 0.27 0.06 0.00 0.05 0.23 0.00
-3.2: 1.13 0.26 0.05 0.00 0.03 0.27 0.00
-3.0: 1.24 0.32 0.07 0.00 0.02 0.21 0.00
-2.8: 1.29 0.35 0.08 0.00 0.02 0.19 0.00
-2.6: 1.40 0.40 0.07 0.00 0.02 0.21 0.00
-2.4: 1.39 0.44 0.07 0.00 0.01 0.12 0.00
-2.2: 1.50 0.51 0.09 0.00 0.01 0.08 0.01
-2.0: 1.73 0.61 0.11 0.00 0.01 0.07 0.01
-1.8: 1.56 0.55 0.14 0.00 0.01 0.05 0.01
-1.6: 1.36 0.46 0.17 0.00 0.01 0.04 0.01
-1.4: 0.97 0.26 0.25 0.00 0.01 0.02 0.03
-1.2: 0.58 0.14 0.18 0.00 0.00 0.01 0.04
-1.0: 0.52 0.11 0.14 0.01 0.01 0.03 0.02
-0.8: 0.37 0.08 0.07 0.02 0.02 0.03 0.00
-0.6: 0.60 0.13 0.08 0.05 0.03 0.04 0.00
-0.4: 0.51 0.11 0.08 0.04 0.03 0.04 0.00
-0.2: 0.33 0.07 0.06 0.02 0.02 0.03 0.00
0.0: 0.13 0.03 0.01 0.01 0.01 0.02 0.00
0.2: 0.01 0.00 0.00 0.00 0.00 0.00 0.00
2.2: 0.06 0.01 0.00 0.01 0.00 0.00 0.00
2.4: 0.26 0.04 0.00 0.05 0.01 0.01 0.00
2.6: 0.20 0.03 0.00 0.03 0.01 0.01 0.00
2.8: 0.14 0.02 0.00 0.02 0.01 0.01 0.00
3.0: 0.02 0.00 0.00 0.00 0.00 0.00 0.00
3.2: 0.20 0.02 0.00 0.01 0.04 0.00 0.00
3.4: 0.33 0.03 0.00 0.02 0.06 0.01 0.00
3.6: 0.41 0.04 0.00 0.02 0.07 0.01 0.00
3.8: 0.18 0.02 0.00 0.01 0.03 0.00 0.00
4.0: 0.28 0.02 0.00 0.01 0.06 0.00 0.00
4.2: 0.42 0.03 0.00 0.01 0.09 0.01 0.00
4.4: 0.55 0.04 0.00 0.01 0.12 0.01 0.00
4.6: 0.61 0.05 0.00 0.01 0.13 0.01 0.00
4.8: 0.64 0.05 0.00 0.01 0.14 0.01 0.00
5.0: 0.64 0.05 0.00 0.01 0.14 0.01 0.00
5.2: 0.66 0.06 0.00 0.01 0.15 0.01 0.00
5.4: 0.67 0.06 0.00 0.01 0.16 0.01 0.00
5.6: 0.54 0.05 0.00 0.01 0.13 0.01 0.00
5.8: 0.42 0.04 0.00 0.01 0.11 0.01 0.00
6.0: 0.40 0.04 0.00 0.01 0.10 0.01 0.00
6.2: 0.15 0.02 0.00 0.00 0.04 0.00 0.00
6.4: 0.06 0.00 0.00 0.00 0.01 0.00 0.00
6.6: 0.22 0.01 0.00 0.00 0.03 0.00 0.00
6.8: 0.26 0.01 0.00 0.00 0.02 0.00 0.00
7.0: 0.35 0.02 0.00 0.00 0.03 0.00 0.00
7.2: 0.35 0.02 0.00 0.00 0.02 0.00 0.00
7.4: 0.43 0.02 0.00 0.00 0.03 0.00 0.00
7.6: 0.47 0.02 0.00 0.00 0.03 0.00 0.00
7.8: 0.44 0.02 0.00 0.00 0.02 0.00 0.00

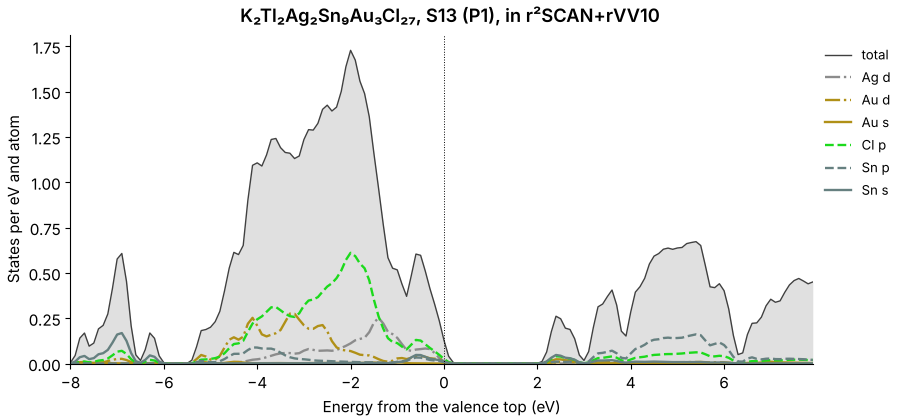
Density of states of S13, smeared by 0.1 eV. The gap on the k-mesh is 2.26 eV. The valence top has most weight on Cl p, and the conduction bottom on Sn s. No bands along a path were calculated for this cell of 45 atoms.

S153, an ordered state, has 45 atoms in the cell that was calculated.
Relaxed:
P1; a 9.845, b 11.426, c 11.912, α 78.4, β 83.3, γ 77.7
K 0.182 0.863 0.638
K 0.095 0.695 0.070
Tl 0.556 0.050 0.789
Tl 0.377 0.902 0.229
Ag 0.910 0.180 0.418
Ag 0.793 0.094 0.225
Sn 0.975 0.083 0.917
Sn 0.731 0.814 0.470
Sn 0.558 0.702 0.918
Sn 0.695 0.397 0.619
Sn 0.414 0.316 0.072
Sn 0.286 0.232 0.456
Sn 0.296 0.563 0.412
Sn 0.080 0.477 0.804
Sn 0.731 0.435 0.181
Au 0.577 0.470 0.001
Au 0.103 0.252 0.798
Au 0.760 0.581 0.477
Cl 0.730 0.124 0.986
Cl 0.750 0.413 0.808
Cl 0.938 0.257 0.178
Cl 0.534 0.972 0.510
Cl 0.494 0.154 0.231
Cl 0.804 0.180 0.647
Cl 0.335 0.844 0.886
Cl 0.256 0.114 0.669
Cl 0.322 0.179 0.984
Cl 0.464 0.353 0.669
Cl 0.399 0.712 0.491
Cl 0.681 0.773 0.739
Cl 0.210 0.401 0.185
Cl 0.266 0.557 0.860
Cl 0.451 0.616 0.228
Cl 0.040 0.352 0.483
Cl 0.851 0.566 0.259
Cl 0.035 0.632 0.635
Cl 0.110 0.726 0.325
Cl 0.057 0.969 0.102
Cl 0.180 0.069 0.398
Cl 0.918 0.567 0.949
Cl 0.728 0.887 0.259
Cl 0.958 0.902 0.845
Cl 0.655 0.320 0.373
Cl 0.634 0.833 0.022
Cl 0.899 0.937 0.490
K has 7 or 8 Cl at 3.06–3.51 Å; Tl has 9 Cl at 3.20–3.84 Å; Ag has 4 or 6 Cl at 2.51–2.92 Å; Sn has 3 Cl at 2.40–2.64 Å; Au has 1 Cl at 2.56–2.79 Å; Sn–Au contacts of 2.54–2.61 Å.
By those neighbours, the K polyhedra share edges with one another and form isolated groups; the Tl polyhedra share edges with one another and form isolated groups; the Ag polyhedra share corners with one another and form isolated groups; no two Sn share an anion; no two Au share an anion. All the bonds between cations and anions together form a three-dimensional network.
Volume 28.42 Å³/atom. Energy +6.0 meV/atom above DFT's lowest, where the learned potential had +9.9 above its own lowest of these.
On the final k-mesh, 3×2×2, the largest force is 0.064 eV/Å.
The gap is 2.39 eV, and the smallest direct one 2.41 eV.
The valence top lies at k = (0.000, 0.500, 0.500) in the calculated cell's axes, and is 34% Cl p, 27% Au d, 21% Sn s, 8% Sn p and 4% Au p. Its inverse masses along x, y and z are 0.69, 0.06 and 0.08 per electron mass.
The conduction bottom lies at k = (0.000, 0.000, 0.000) in the calculated cell's axes, and is 29% Sn s, 24% Cl p, 20% Au s, 13% Sn p and 6% Cl s. Its inverse masses along x, y and z are 0.41, 0.67 and 0.56 per electron mass.
The relaxation and the bands in r²SCAN+rVV10 took 31154 s on 16 CPU cores (Intel(R) Xeon(R) Processor @ 2.80GHz).
In our DFT code, on that code's own k-mesh, r²SCAN without rVV10 gives a gap of 2.38 eV and the hybrid with 25.0% exact exchange 3.87 eV. That share is 1/ε∞, with ε∞ = 3.99 from r²SCAN's linear response for S1, since this one's own ε∞ wasn't calculated. Adding the shift gives 3.87 eV.

S156, an ordered state, has 45 atoms in the cell that was calculated.
Relaxed:
P1; a 9.577, b 11.449, c 11.965, α 83.1, β 84.9, γ 80.1
K 0.260 0.835 0.658
K 0.062 0.729 0.072
Tl 0.645 0.011 0.797
Tl 0.402 0.897 0.222
Ag 0.949 0.138 0.454
Ag 0.659 0.151 0.371
Sn 0.007 0.100 0.942
Sn 0.783 0.824 0.458
Sn 0.574 0.693 0.936
Sn 0.674 0.426 0.608
Sn 0.420 0.316 0.058
Sn 0.313 0.208 0.497
Sn 0.262 0.579 0.383
Sn 0.108 0.488 0.798
Sn 0.767 0.423 0.182
Au 0.591 0.470 0.017
Au 0.131 0.261 0.820
Au 0.767 0.598 0.482
Cl 0.761 0.127 0.010
Cl 0.737 0.379 0.799
Cl 0.910 0.231 0.248
Cl 0.561 0.960 0.517
Cl 0.445 0.175 0.230
Cl 0.712 0.210 0.582
Cl 0.370 0.853 0.925
Cl 0.300 0.103 0.697
Cl 0.396 0.161 0.945
Cl 0.422 0.423 0.638
Cl 0.423 0.706 0.450
Cl 0.646 0.740 0.739
Cl 0.172 0.387 0.096
Cl 0.274 0.602 0.856
Cl 0.357 0.636 0.179
Cl 0.061 0.316 0.529
Cl 0.891 0.556 0.271
Cl 0.060 0.621 0.627
Cl 0.081 0.768 0.345
Cl 0.102 0.993 0.113
Cl 0.216 0.035 0.430
Cl 0.919 0.585 0.920
Cl 0.915 0.926 0.570
Cl 0.994 0.923 0.849
Cl 0.589 0.399 0.345
Cl 0.695 0.818 0.034
Cl 0.777 0.951 0.280
K has 9 Cl at 3.14–3.70 Å; Tl has 8 or 10 Cl at 3.20–3.75 Å; Ag has 5 or 6 Cl at 2.60–2.93 Å; Sn has 3 Cl at 2.40–2.57 Å; Au has 1 to 3 Cl at 2.70–3.65 Å (uncounted ones from 3.35); Sn–Au contacts of 2.55–2.60 Å.
By those neighbours, the K polyhedra share faces with one another and form isolated groups; the Tl polyhedra share edges with one another and form isolated groups; the Ag polyhedra share edges with one another and form isolated groups; no two Sn share an anion; no two Au share an anion. All the bonds between cations and anions together form a three-dimensional network.
Volume 28.44 Å³/atom. Energy +5.4 meV/atom above DFT's lowest, where the learned potential had +10.0 above its own lowest of these.
On the final k-mesh, 3×2×2, the largest force is 0.058 eV/Å.
The gap is 2.45 eV, and the smallest direct one 2.50 eV.
The valence top lies at k = (0.000, 0.500, 0.500) in the calculated cell's axes, and is 33% Cl p, 25% Au d, 18% Sn s, 9% Sn p and 7% Ag d. Its inverse masses along x, y and z are 0.39, 0.18 and 0.08 per electron mass.
The conduction bottom lies at k = (0.000, 0.000, 0.000) in the calculated cell's axes, and is 33% Sn s, 27% Cl p, 18% Au s, 9% Sn p and 5% Cl s. Its inverse masses along x, y and z are 0.85, 0.34 and 0.25 per electron mass.
The relaxation and the bands in r²SCAN+rVV10 took 14920 s on 16 CPU cores (AMD EPYC).
In our DFT code, on that code's own k-mesh, r²SCAN without rVV10 gives a gap of 2.46 eV and the hybrid with 25.0% exact exchange 3.98 eV. That share is 1/ε∞, with ε∞ = 3.99 from r²SCAN's linear response for S1, since this one's own ε∞ wasn't calculated. Adding the shift gives 3.97 eV.

S168, an ordered state, has 45 atoms in the cell that was calculated.
Relaxed:
P1; a 9.515, b 11.591, c 11.972, α 82.9, β 84.6, γ 80.3
K 0.237 0.837 0.655
K 0.038 0.733 0.074
Tl 0.612 0.009 0.790
Tl 0.367 0.898 0.234
Ag 0.925 0.146 0.470
Ag 0.714 0.116 0.238
Sn 0.988 0.100 0.937
Sn 0.745 0.814 0.475
Sn 0.543 0.694 0.938
Sn 0.654 0.418 0.610
Sn 0.402 0.318 0.057
Sn 0.302 0.210 0.497
Sn 0.244 0.583 0.382
Sn 0.084 0.488 0.800
Sn 0.735 0.435 0.191
Au 0.574 0.471 0.017
Au 0.109 0.264 0.817
Au 0.758 0.587 0.492
Cl 0.735 0.128 0.005
Cl 0.712 0.374 0.804
Cl 0.893 0.246 0.256
Cl 0.532 0.956 0.520
Cl 0.438 0.179 0.231
Cl 0.683 0.208 0.582
Cl 0.338 0.852 0.924
Cl 0.277 0.104 0.697
Cl 0.371 0.162 0.950
Cl 0.399 0.422 0.640
Cl 0.406 0.706 0.452
Cl 0.618 0.738 0.739
Cl 0.155 0.387 0.103
Cl 0.252 0.600 0.857
Cl 0.339 0.641 0.177
Cl 0.049 0.323 0.530
Cl 0.869 0.562 0.275
Cl 0.037 0.621 0.630
Cl 0.067 0.770 0.346
Cl 0.062 0.997 0.115
Cl 0.190 0.045 0.428
Cl 0.896 0.583 0.923
Cl 0.889 0.926 0.564
Cl 0.969 0.926 0.847
Cl 0.560 0.410 0.351
Cl 0.668 0.821 0.025
Cl 0.731 0.896 0.275
K has 9 or 10 Cl at 3.18–3.81 Å; Tl has 8 or 10 Cl at 3.20–3.69 Å; Ag has 4 or 5 Cl at 2.50–2.77 Å; Sn has 3 Cl at 2.39–2.59 Å; Au has 1 to 3 Cl at 2.70–3.56 Å (uncounted ones from 3.36); Sn–Au contacts of 2.55–2.61 Å.
By those neighbours, the K polyhedra share faces with one another and form isolated groups; the Tl polyhedra share corners with one another and form isolated groups; the Ag polyhedra share corners with one another and form isolated groups; no two Sn share an anion; no two Au share an anion. All the bonds between cations and anions together form a three-dimensional network.
Volume 28.61 Å³/atom. Energy +7.7 meV/atom above DFT's lowest, where the learned potential had +10.4 above its own lowest of these.
On the final k-mesh, 3×2×2, the largest force is 0.054 eV/Å.
The gap is 2.44 eV, and the smallest direct one 2.47 eV.
The valence top lies at k = (0.000, 0.500, 0.500) in the calculated cell's axes, and is 33% Cl p, 20% Au d, 17% Ag d, 15% Sn s and 8% Sn p. Its inverse masses along x, y and z are 0.35, 0.28 and 0.12 per electron mass.
The conduction bottom lies at k = (0.000, 0.000, 0.500) in the calculated cell's axes, and is 30% Sn s, 26% Cl p, 18% Au s, 12% Sn p and 6% Cl s. Its inverse masses along x, y and z are 0.47, 0.58 and 0.30 per electron mass.
The relaxation and the bands in r²SCAN+rVV10 took 15702 s on 16 CPU cores (AMD EPYC).
In our DFT code, on that code's own k-mesh, r²SCAN without rVV10 gives a gap of 2.45 eV and the hybrid with 25.0% exact exchange 3.97 eV. That share is 1/ε∞, with ε∞ = 3.99 from r²SCAN's linear response for S1, since this one's own ε∞ wasn't calculated. Adding the shift gives 3.97 eV.

S19, an ordered state of polymorph S13, has 45 atoms in the cell that was calculated.
Its relaxation, from the learned potential's structure, with the volume in Å³/atom, the pressure in GPa, the largest force in eV/Å and the energy in meV/atom above the last step's:
29.043 +0.88 0.304 +2.46
29.628 +0.60 0.289 +2.82
29.159 +0.03 0.072 +0.14
29.158 +0.04 0.093 +0.16
29.185 +0.06 0.019 0.00
Relaxed:
P1; a 10.168, b 10.589, c 12.756, α 105.4, β 91.0, γ 96.7
K 0.182 0.660 0.385
K 0.401 0.046 0.710
Tl 0.409 0.164 0.127
Tl 0.746 0.927 0.367
Ag 0.109 0.116 0.338
Ag 0.454 0.652 0.038
Sn 0.795 0.110 0.021
Sn 0.899 0.385 0.497
Sn 0.999 0.885 0.720
Sn 0.594 0.707 0.584
Sn 0.739 0.415 0.873
Sn 0.799 0.516 0.203
Sn 0.144 0.402 0.988
Sn 0.095 0.831 0.062
Sn 0.450 0.299 0.502
Au 0.890 0.359 0.026
Au 0.664 0.464 0.549
Au 0.831 0.673 0.661
Cl 0.576 0.076 0.922
Cl 0.827 0.882 0.938
Cl 0.696 0.061 0.182
Cl 0.607 0.405 0.264
Cl 0.961 0.341 0.307
Cl 0.962 0.174 0.511
Cl 0.103 0.525 0.568
Cl 0.138 0.916 0.571
Cl 0.183 0.894 0.848
Cl 0.495 0.702 0.409
Cl 0.671 0.940 0.619
Cl 0.404 0.731 0.688
Cl 0.298 0.282 0.638
Cl 0.660 0.259 0.701
Cl 0.578 0.563 0.858
Cl 0.683 0.689 0.152
Cl 0.913 0.534 0.792
Cl 0.863 0.657 0.389
Cl 0.965 0.111 0.783
Cl 0.305 0.254 0.922
Cl 0.284 0.513 0.155
Cl 0.232 0.562 0.895
Cl 0.345 0.867 0.113
Cl 0.058 0.864 0.273
Cl 0.091 0.081 0.112
Cl 0.457 0.065 0.427
Cl 0.290 0.317 0.364
K has 7 or 9 Cl at 3.11–3.72 Å; Tl has 7 or 8 Cl at 3.09–3.49 Å; Ag has 5 Cl at 2.57–3.06 Å; Sn has 3 Cl at 2.36–2.67 Å; Au has 1 to 8 Cl at 2.68–4.27 Å (uncounted ones from 3.42); Sn–Au contacts of 2.58–2.59 Å.
By those neighbours, the K polyhedra share corners with one another and form isolated groups; the Tl polyhedra share corners with one another and form isolated groups; no two Ag share an anion; no two Sn share an anion; the Au polyhedra share corners with one another and form chains. All the bonds between cations and anions together form a three-dimensional network.

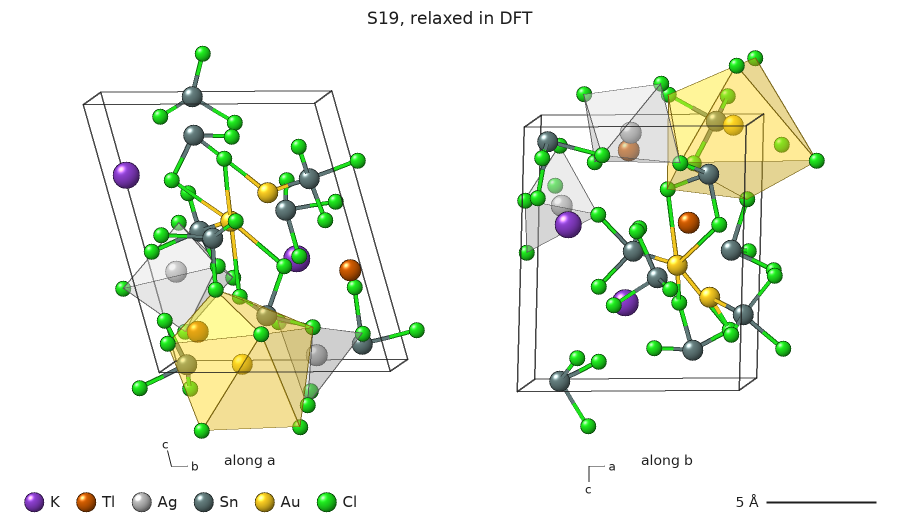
S19, relaxed in DFT, seen along a (left) and along b (right), with its conventional cell outlined. Polyhedra are drawn round Ag and Au where four to nine neighbours enclose it, and the bonds of K and Tl are left out.

Volume 29.18 Å³/atom. Energy +2.9 meV/atom above DFT's lowest, where the learned potential had +3.0 above its own lowest of these.
On the final k-mesh, 3×3×2, the largest force is 0.046 eV/Å.
The gap is 2.33 eV, and the smallest direct one 2.34 eV.
The valence top lies at k = (0.333, 0.000, 0.500) in the calculated cell's axes, and is 32% Cl p, 23% Au d, 16% Sn s, 12% Sn p and 9% Ag d. Its inverse masses along x, y and z are 0.06, 0.51 and 0.77 per electron mass.
The conduction bottom lies at k = (0.000, 0.000, 0.500) in the calculated cell's axes, and is 34% Sn s, 26% Cl p, 16% Au s, 8% Sn p and 5% Cl s. Its inverse masses along x, y and z are 0.72, 0.21 and 0.49 per electron mass.
The relaxation and the bands in r²SCAN+rVV10 took 13581 s on 16 CPU cores (Intel(R) Xeon(R) Processor).
In our DFT code, on that code's own k-mesh, r²SCAN without rVV10 gives a gap of 2.33 eV and the hybrid with 25.0% exact exchange 3.80 eV. That share is 1/ε∞, with ε∞ = 3.99 from r²SCAN's linear response for S1, since this one's own ε∞ wasn't calculated. Adding the shift gives 3.80 eV.
The density of states per eV and atom, smeared by 0.1 eV, against the energy in eV from the valence top. An orbital's share counts only what lies in the atoms' spheres. Energies with no states are left out. Columns: total, Cl p, Ag d, Sn s, Sn p, Au d, Tl s.
-7.8: 0.13 0.01 0.00 0.03 0.00 0.01 0.00
-7.6: 0.11 0.01 0.00 0.03 0.00 0.00 0.00
-7.4: 0.19 0.02 0.00 0.05 0.00 0.00 0.00
-7.2: 0.25 0.03 0.00 0.07 0.00 0.01 0.00
-7.0: 0.61 0.07 0.00 0.17 0.00 0.03 0.00
-6.8: 0.45 0.05 0.00 0.12 0.00 0.02 0.00
-6.6: 0.04 0.00 0.00 0.01 0.00 0.00 0.00
-6.4: 0.08 0.01 0.00 0.02 0.00 0.00 0.00
-6.2: 0.14 0.02 0.00 0.04 0.00 0.00 0.00
-5.4: 0.01 0.00 0.00 0.00 0.00 0.00 0.00
-5.2: 0.16 0.02 0.00 0.00 0.01 0.05 0.00
-5.0: 0.17 0.02 0.00 0.00 0.01 0.02 0.03
-4.8: 0.34 0.05 0.00 0.00 0.01 0.04 0.07
-4.6: 0.50 0.08 0.00 0.00 0.04 0.12 0.02
-4.4: 0.63 0.12 0.01 0.00 0.06 0.14 0.01
-4.2: 0.92 0.17 0.02 0.00 0.08 0.24 0.00
-4.0: 1.08 0.24 0.02 0.00 0.09 0.21 0.01
-3.8: 1.16 0.29 0.03 0.00 0.08 0.14 0.01
-3.6: 1.23 0.31 0.04 0.00 0.08 0.17 0.01
-3.4: 1.18 0.28 0.06 0.00 0.04 0.23 0.00
-3.2: 1.15 0.27 0.06 0.00 0.03 0.27 0.00
-3.0: 1.25 0.32 0.08 0.00 0.02 0.20 0.00
-2.8: 1.28 0.35 0.08 0.00 0.02 0.18 0.00
-2.6: 1.33 0.38 0.07 0.00 0.01 0.20 0.00
-2.4: 1.41 0.45 0.07 0.00 0.01 0.13 0.00
-2.2: 1.52 0.52 0.08 0.00 0.01 0.09 0.01
-2.0: 1.69 0.60 0.11 0.00 0.01 0.07 0.01
-1.8: 1.60 0.57 0.15 0.00 0.01 0.05 0.01
-1.6: 1.43 0.48 0.18 0.00 0.01 0.05 0.01
-1.4: 0.88 0.23 0.24 0.00 0.01 0.03 0.02
-1.2: 0.60 0.14 0.21 0.00 0.00 0.01 0.03
-1.0: 0.48 0.11 0.11 0.01 0.01 0.03 0.02
-0.8: 0.40 0.09 0.07 0.02 0.02 0.03 0.01
-0.6: 0.60 0.13 0.08 0.05 0.03 0.04 0.01
-0.4: 0.54 0.11 0.08 0.04 0.03 0.04 0.00
-0.2: 0.34 0.07 0.06 0.02 0.02 0.03 0.00
0.0: 0.13 0.03 0.01 0.01 0.01 0.02 0.00
0.2: 0.01 0.00 0.00 0.00 0.00 0.00 0.00
2.2: 0.04 0.01 0.00 0.01 0.00 0.00 0.00
2.4: 0.26 0.04 0.00 0.05 0.01 0.01 0.00
2.6: 0.19 0.03 0.00 0.03 0.01 0.01 0.00
2.8: 0.16 0.02 0.00 0.03 0.01 0.01 0.00
3.0: 0.03 0.00 0.00 0.00 0.00 0.00 0.00
3.2: 0.19 0.02 0.00 0.01 0.03 0.00 0.00
3.4: 0.31 0.03 0.00 0.02 0.06 0.01 0.00
3.6: 0.39 0.04 0.00 0.02 0.07 0.01 0.00
3.8: 0.21 0.02 0.00 0.01 0.04 0.00 0.00
4.0: 0.27 0.02 0.00 0.01 0.06 0.00 0.00
4.2: 0.40 0.03 0.00 0.01 0.09 0.00 0.00
4.4: 0.57 0.05 0.00 0.01 0.12 0.01 0.00
4.6: 0.57 0.05 0.00 0.01 0.13 0.01 0.00
4.8: 0.61 0.05 0.00 0.01 0.14 0.01 0.00
5.0: 0.67 0.06 0.00 0.01 0.16 0.01 0.00
5.2: 0.63 0.06 0.00 0.01 0.15 0.01 0.00
5.4: 0.63 0.06 0.00 0.01 0.15 0.01 0.00
5.6: 0.54 0.05 0.00 0.01 0.12 0.01 0.00
5.8: 0.48 0.05 0.00 0.01 0.11 0.01 0.00
6.0: 0.38 0.04 0.00 0.00 0.10 0.01 0.00
6.2: 0.22 0.02 0.00 0.00 0.05 0.00 0.00
6.4: 0.06 0.00 0.00 0.00 0.01 0.00 0.00
6.6: 0.23 0.01 0.00 0.00 0.03 0.00 0.00
6.8: 0.31 0.02 0.00 0.00 0.03 0.00 0.00
7.0: 0.39 0.02 0.00 0.00 0.03 0.00 0.00
7.2: 0.31 0.02 0.00 0.00 0.02 0.00 0.00
7.4: 0.42 0.02 0.00 0.00 0.03 0.00 0.00
7.6: 0.44 0.02 0.00 0.00 0.02 0.00 0.00
7.8: 0.46 0.02 0.00 0.00 0.02 0.00 0.00

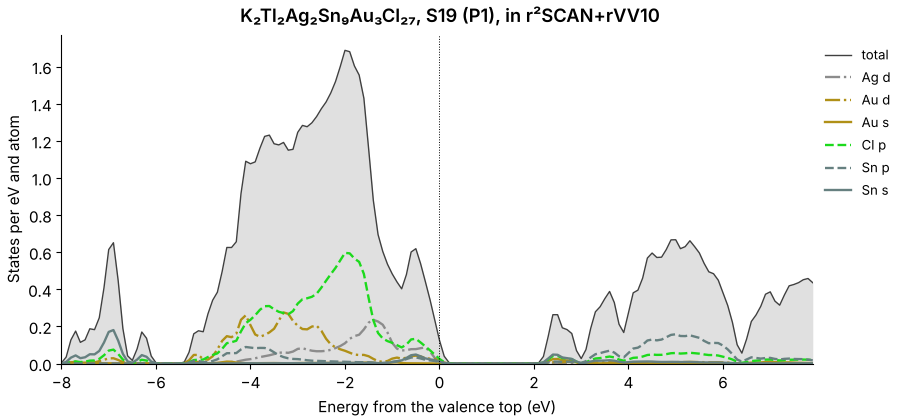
Density of states of S19, smeared by 0.1 eV. The gap on the k-mesh is 2.33 eV. The valence top has most weight on Cl p, and the conduction bottom on Sn s. No bands along a path were calculated for this cell of 45 atoms.

S192, an ordered state, has 45 atoms in the cell that was calculated.
The relaxation didn't finish. Its last structure:
P1; a 10.057, b 11.066, c 11.732, α 93.1, β 91.6, γ 103.8
K 0.161 0.117 0.635
K 0.771 0.807 0.351
Tl 0.356 0.041 0.251
Tl 0.556 0.935 0.782
Ag 0.028 0.756 0.990
Ag 0.150 0.531 0.475
Sn 0.980 0.083 0.007
Sn 0.240 0.788 0.524
Sn 0.445 0.705 0.080
Sn 0.336 0.431 0.352
Sn 0.516 0.320 0.937
Sn 0.775 0.189 0.495
Sn 0.668 0.572 0.643
Sn 0.892 0.465 0.183
Sn 0.156 0.437 0.851
Au 0.367 0.474 0.999
Au 0.650 0.341 0.591
Au 0.850 0.241 0.089
Cl 0.205 0.121 0.931
Cl 0.243 0.291 0.181
Cl 0.977 0.257 0.776
Cl 0.446 0.963 0.513
Cl 0.470 0.201 0.748
Cl 0.384 0.253 0.456
Cl 0.653 0.864 0.070
Cl 0.708 0.091 0.305
Cl 0.567 0.147 0.038
Cl 0.565 0.477 0.277
Cl 0.535 0.680 0.529
Cl 0.426 0.764 0.280
Cl 0.749 0.399 0.893
Cl 0.808 0.636 0.114
Cl 0.605 0.658 0.821
Cl 0.015 0.260 0.449
Cl 0.030 0.595 0.819
Cl 0.905 0.536 0.385
Cl 0.876 0.722 0.615
Cl 0.899 0.915 0.864
Cl 0.809 0.005 0.581
Cl 0.124 0.584 0.157
Cl 0.103 0.915 0.428
Cl 0.030 0.946 0.150
Cl 0.266 0.457 0.665
Cl 0.312 0.842 0.001
Cl 0.226 0.870 0.721
K has 9 or 11 Cl at 3.13–3.79 Å; Tl has 9 Cl at 3.22–3.70 Å; Ag has 3 or 6 Cl at 2.62–3.10 Å; Sn has 3 Cl at 2.39–2.50 Å; Au has 2 or 3 Cl at 2.83–3.55 Å (uncounted ones from 3.64); Sn–Au contacts of 2.56–2.61 Å.
By those neighbours, the K polyhedra share edges with one another and form isolated groups; the Tl polyhedra share corners and edges with one another and form chains; no two Ag share an anion; no two Sn share an anion; no two Au share an anion. All the bonds between cations and anions together form a three-dimensional network.
Volume 28.12 Å³/atom. Energy +8.6 meV/atom above DFT's lowest, where the learned potential had +11.0 above its own lowest of these.
On the final k-mesh, 3×2×2, the largest force is 0.039 eV/Å.
The gap is 2.65 eV, and the smallest direct one 2.69 eV.
The valence top lies at k = (0.333, 0.500, 0.000) in the calculated cell's axes, and is 35% Cl p, 22% Au d, 18% Sn s, 12% Sn p and 6% Au p. Its inverse masses along x, y and z are 0.06, 0.14 and 0.11 per electron mass.
The conduction bottom lies at k = (0.333, 0.000, 0.500) in the calculated cell's axes, and is 31% Sn s, 25% Cl p, 19% Au s, 10% Sn p and 6% Cl s. Its inverse masses along x, y and z are 0.36, 0.55 and 0.13 per electron mass.
The relaxation and the bands in r²SCAN+rVV10 took 26813 s on 16 CPU cores (AMD EPYC).
In our DFT code, on that code's own k-mesh, r²SCAN without rVV10 gives a gap of 2.62 eV and the hybrid with 25.0% exact exchange 4.15 eV. That share is 1/ε∞, with ε∞ = 3.99 from r²SCAN's linear response for S1, since this one's own ε∞ wasn't calculated. Adding the shift gives 4.18 eV.

S2, an ordered state, has 45 atoms in the cell that was calculated.
Its relaxation, from the learned potential's structure, with the volume in Å³/atom, the pressure in GPa, the largest force in eV/Å and the energy in meV/atom above the last step's:
28.955 +0.90 0.309 +2.39
29.538 +0.62 0.333 +2.77
29.139 -0.31 0.150 +0.26
28.540 +0.03 0.150 +1.07
28.780 +0.23 0.039 +0.16
29.136 +0.16 0.051 +0.09
29.079 +0.06 0.024 -0.03
28.991 +0.05 0.022 0.00
Relaxed:
P1; a 10.152, b 10.567, c 12.941, α 106.7, β 91.1, γ 100.3
K 0.524 0.793 0.989
K 0.417 0.046 0.714
Tl 0.165 0.680 0.375
Tl 0.720 0.908 0.372
Ag 0.062 0.104 0.317
Ag 0.387 0.191 0.107
Sn 0.798 0.120 0.029
Sn 0.907 0.388 0.494
Sn 0.004 0.894 0.719
Sn 0.596 0.686 0.599
Sn 0.768 0.409 0.862
Sn 0.772 0.510 0.196
Sn 0.157 0.411 0.019
Sn 0.092 0.850 0.049
Sn 0.448 0.269 0.495
Au 0.894 0.377 0.031
Au 0.669 0.444 0.549
Au 0.842 0.664 0.663
Cl 0.559 0.080 0.945
Cl 0.812 0.888 0.919
Cl 0.716 0.033 0.178
Cl 0.593 0.351 0.242
Cl 0.960 0.345 0.305
Cl 0.959 0.174 0.506
Cl 0.123 0.533 0.557
Cl 0.140 0.929 0.572
Cl 0.195 0.910 0.845
Cl 0.473 0.660 0.430
Cl 0.680 0.922 0.622
Cl 0.425 0.727 0.721
Cl 0.306 0.278 0.639
Cl 0.685 0.241 0.691
Cl 0.600 0.536 0.844
Cl 0.630 0.659 0.160
Cl 0.948 0.535 0.786
Cl 0.834 0.645 0.387
Cl 0.979 0.122 0.787
Cl 0.313 0.269 0.938
Cl 0.291 0.483 0.188
Cl 0.253 0.596 0.950
Cl 0.331 0.949 0.134
Cl 0.012 0.847 0.245
Cl 0.076 0.103 0.101
Cl 0.444 0.029 0.444
Cl 0.291 0.270 0.352
K has 8 or 9 Cl at 3.07–3.48 Å; Tl has 7 or 8 Cl at 3.15–3.63 Å; Ag has 5 Cl at 2.56–3.12 Å; Sn has 3 or 4 Cl at 2.37–3.05 Å (uncounted ones from 3.01); Au has 1 to 9 Cl at 2.69–4.36 Å (uncounted ones from 3.52); Sn–Au contacts of 2.58 Å.
By those neighbours, the K polyhedra share edges with one another and form isolated groups; the Tl polyhedra share corners and edges with one another and form chains; the Ag polyhedra share corners with one another and form isolated groups; the Sn polyhedra share corners with one another and form isolated groups; the Au polyhedra share corners with one another and form isolated groups. All the bonds between cations and anions together form a three-dimensional network.

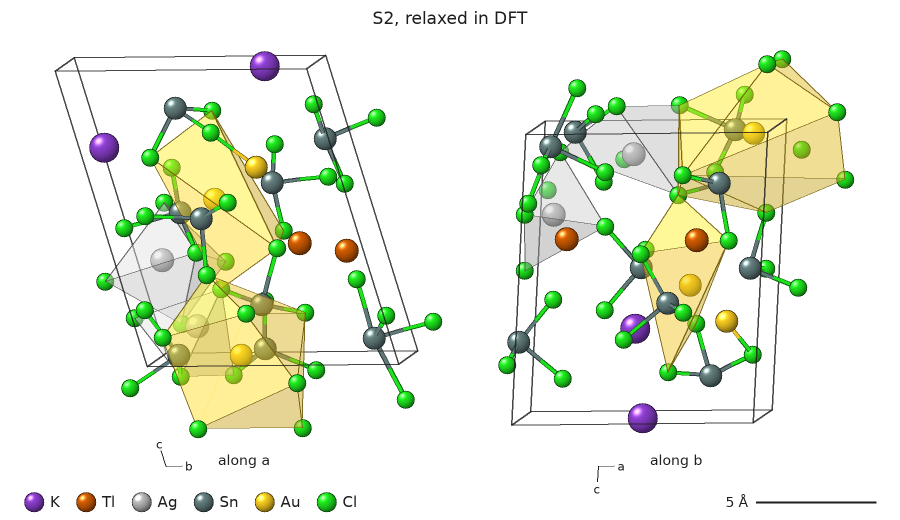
S2, relaxed in DFT, seen along a (left) and along b (right), with its conventional cell outlined. Polyhedra are drawn round Ag and Au where four to nine neighbours enclose it, and the bonds of K and Tl are left out.

Volume 28.99 Å³/atom. Energy +0.1 meV/atom above DFT's lowest, where the learned potential had +0.1 above its own lowest of these.
On the final k-mesh, 3×3×2, the largest force is 0.043 eV/Å.
The gap is 2.35 eV, and direct to within 0.005 eV.
The valence top lies at k = (0.000, 0.000, 0.500) in the calculated cell's axes, and is 33% Cl p, 23% Au d, 16% Sn s, 12% Sn p and 7% Ag d. Its inverse masses along x, y and z are 0.05, 0.33 and 0.87 per electron mass.
The conduction bottom lies at k = (0.000, 0.333, 0.000) in the calculated cell's axes, and is 32% Sn s, 26% Cl p, 15% Au s, 8% Au d and 7% Sn p. Its inverse masses along x, y and z are 0.26, 0.25 and 0.59 per electron mass.
The relaxation and the bands in r²SCAN+rVV10 took 18793 s on 16 CPU cores (AMD EPYC).
In our DFT code, on that code's own k-mesh, r²SCAN without rVV10 gives a gap of 2.33 eV and the hybrid with 25.0% exact exchange 3.79 eV. That share is 1/ε∞, with ε∞ = 3.99 from r²SCAN's linear response for S1, since this one's own ε∞ wasn't calculated. Adding the shift gives 3.81 eV.
The density of states per eV and atom, smeared by 0.1 eV, against the energy in eV from the valence top. An orbital's share counts only what lies in the atoms' spheres. Energies with no states are left out. Columns: total, Cl p, Ag d, Sn s, Sn p, Au d, Tl s.
-7.8: 0.09 0.01 0.00 0.02 0.00 0.00 0.00
-7.6: 0.14 0.01 0.00 0.04 0.00 0.01 0.00
-7.4: 0.18 0.01 0.00 0.05 0.00 0.00 0.00
-7.2: 0.21 0.02 0.00 0.06 0.00 0.01 0.00
-7.0: 0.53 0.06 0.00 0.15 0.00 0.03 0.00
-6.8: 0.57 0.07 0.00 0.16 0.00 0.03 0.00
-6.6: 0.06 0.01 0.00 0.02 0.00 0.00 0.00
-6.4: 0.06 0.01 0.00 0.02 0.00 0.00 0.00
-6.2: 0.15 0.02 0.00 0.04 0.00 0.00 0.00
-6.0: 0.01 0.00 0.00 0.00 0.00 0.00 0.00
-5.4: 0.01 0.00 0.00 0.00 0.00 0.00 0.00
-5.2: 0.15 0.02 0.00 0.00 0.01 0.04 0.01
-5.0: 0.17 0.02 0.00 0.00 0.01 0.03 0.03
-4.8: 0.29 0.04 0.00 0.00 0.01 0.03 0.06
-4.6: 0.41 0.06 0.00 0.00 0.03 0.11 0.03
-4.4: 0.66 0.12 0.01 0.00 0.06 0.15 0.01
-4.2: 0.84 0.16 0.01 0.00 0.07 0.20 0.01
-4.0: 1.15 0.25 0.02 0.00 0.09 0.23 0.01
-3.8: 1.13 0.27 0.03 0.00 0.08 0.16 0.01
-3.6: 1.15 0.29 0.04 0.00 0.07 0.15 0.01
-3.4: 1.08 0.25 0.06 0.00 0.05 0.22 0.00
-3.2: 1.12 0.25 0.05 0.00 0.03 0.29 0.00
-3.0: 1.15 0.30 0.07 0.00 0.02 0.18 0.00
-2.8: 1.33 0.37 0.08 0.00 0.02 0.17 0.00
-2.6: 1.42 0.40 0.08 0.00 0.02 0.22 0.00
-2.4: 1.44 0.44 0.08 0.00 0.01 0.16 0.00
-2.2: 1.55 0.53 0.08 0.00 0.01 0.09 0.01
-2.0: 1.62 0.58 0.08 0.00 0.01 0.07 0.01
-1.8: 1.60 0.57 0.11 0.00 0.01 0.06 0.01
-1.6: 1.41 0.49 0.15 0.00 0.01 0.04 0.01
-1.4: 0.97 0.27 0.23 0.00 0.01 0.03 0.02
-1.2: 0.54 0.13 0.15 0.00 0.00 0.01 0.04
-1.0: 0.57 0.12 0.18 0.01 0.01 0.02 0.02
-0.8: 0.62 0.13 0.20 0.01 0.01 0.03 0.01
-0.6: 0.53 0.11 0.10 0.03 0.03 0.03 0.00
-0.4: 0.53 0.11 0.06 0.04 0.03 0.04 0.00
-0.2: 0.39 0.08 0.04 0.03 0.02 0.03 0.00
0.0: 0.15 0.03 0.01 0.01 0.01 0.02 0.00
0.2: 0.01 0.00 0.00 0.00 0.00 0.00 0.00
2.2: 0.02 0.00 0.00 0.00 0.00 0.00 0.00
2.4: 0.20 0.03 0.00 0.04 0.01 0.01 0.00
2.6: 0.22 0.04 0.00 0.04 0.01 0.01 0.00
2.8: 0.20 0.03 0.00 0.03 0.01 0.01 0.00
3.0: 0.06 0.01 0.00 0.01 0.01 0.00 0.00
3.2: 0.18 0.02 0.00 0.01 0.03 0.00 0.00
3.4: 0.20 0.02 0.00 0.01 0.03 0.00 0.00
3.6: 0.41 0.04 0.00 0.02 0.07 0.01 0.00
3.8: 0.30 0.03 0.00 0.01 0.06 0.01 0.00
4.0: 0.24 0.02 0.00 0.01 0.05 0.00 0.00
4.2: 0.39 0.03 0.00 0.01 0.09 0.01 0.00
4.4: 0.56 0.05 0.00 0.01 0.12 0.01 0.00
4.6: 0.57 0.05 0.00 0.01 0.12 0.01 0.00
4.8: 0.57 0.05 0.00 0.01 0.12 0.01 0.00
5.0: 0.66 0.06 0.00 0.01 0.15 0.01 0.00
5.2: 0.64 0.06 0.00 0.01 0.15 0.01 0.00
5.4: 0.57 0.05 0.00 0.01 0.14 0.01 0.00
5.6: 0.60 0.06 0.00 0.01 0.16 0.01 0.00
5.8: 0.49 0.05 0.00 0.01 0.12 0.01 0.00
6.0: 0.42 0.04 0.00 0.01 0.10 0.01 0.00
6.2: 0.26 0.03 0.00 0.00 0.06 0.00 0.00
6.4: 0.03 0.00 0.00 0.00 0.01 0.00 0.00
6.6: 0.11 0.01 0.00 0.00 0.02 0.00 0.00
6.8: 0.18 0.01 0.00 0.00 0.03 0.00 0.00
7.0: 0.35 0.02 0.00 0.00 0.03 0.00 0.00
7.2: 0.41 0.02 0.00 0.00 0.03 0.00 0.00
7.4: 0.47 0.02 0.00 0.00 0.03 0.00 0.00
7.6: 0.47 0.02 0.00 0.00 0.03 0.00 0.00
7.8: 0.46 0.02 0.00 0.00 0.02 0.00 0.00

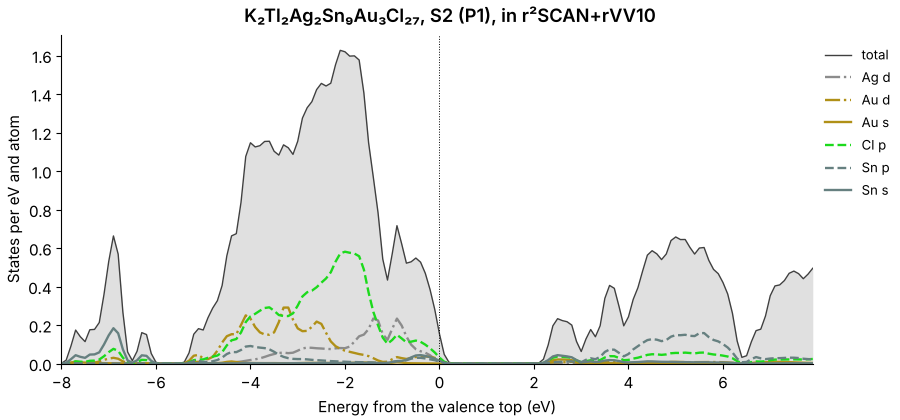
Density of states of S2, smeared by 0.1 eV. The gap on the k-mesh is 2.35 eV. The valence top has most weight on Cl p, and the conduction bottom on Sn s. No bands along a path were calculated for this cell of 45 atoms.

S25, an ordered state, has 45 atoms in the cell that was calculated.
Its relaxation, from the learned potential's structure, with the volume in Å³/atom, the pressure in GPa, the largest force in eV/Å and the energy in meV/atom above the last step's:
28.794 +0.91 0.323 +2.46
29.374 +0.63 0.332 +2.81
28.868 +0.09 0.041 +0.14
28.797 +0.05 0.071 +0.07
28.864 +0.04 0.019 0.00
Relaxed:
P1; a 10.031, b 10.635, c 12.930, α 107.8, β 91.0, γ 97.8
K 0.397 0.201 0.144
K 0.407 0.062 0.730
Tl 0.519 0.804 0.001
Tl 0.714 0.931 0.388
Ag 0.162 0.592 0.379
Ag 0.041 0.753 0.939
Sn 0.813 0.116 0.030
Sn 0.904 0.385 0.493
Sn 0.011 0.888 0.701
Sn 0.109 0.973 0.262
Sn 0.576 0.693 0.598
Sn 0.762 0.404 0.862
Sn 0.789 0.529 0.203
Sn 0.149 0.434 0.021
Sn 0.445 0.287 0.515
Au 0.887 0.369 0.030
Au 0.663 0.457 0.540
Au 0.842 0.672 0.632
Cl 0.570 0.089 0.948
Cl 0.818 0.882 0.916
Cl 0.717 0.051 0.185
Cl 0.619 0.417 0.292
Cl 0.963 0.349 0.306
Cl 0.960 0.180 0.509
Cl 0.119 0.532 0.559
Cl 0.165 0.906 0.564
Cl 0.180 0.908 0.847
Cl 0.440 0.691 0.441
Cl 0.663 0.926 0.633
Cl 0.416 0.731 0.732
Cl 0.302 0.300 0.661
Cl 0.676 0.241 0.691
Cl 0.591 0.538 0.853
Cl 0.635 0.680 0.179
Cl 0.933 0.529 0.780
Cl 0.905 0.685 0.375
Cl 0.980 0.115 0.770
Cl 0.308 0.283 0.948
Cl 0.277 0.529 0.197
Cl 0.246 0.596 0.935
Cl 0.331 0.923 0.188
Cl 0.991 0.745 0.129
Cl 0.080 0.081 0.114
Cl 0.450 0.050 0.466
Cl 0.278 0.272 0.372
K has 6 or 9 Cl at 3.08–3.55 Å; Tl has 7 or 8 Cl at 3.08–3.72 Å; Ag has 5 Cl at 2.53–2.93 Å; Sn has 3 Cl at 2.37–2.61 Å; Au has 2 to 9 Cl at 2.98–4.43 Å (uncounted ones from 3.71); Sn–Au contacts of 2.57–2.59 Å.
By those neighbours, the K polyhedra share edges with one another and form isolated groups; the Tl polyhedra share edges with one another and form isolated groups; no two Ag share an anion; no two Sn share an anion; the Au polyhedra share corners with one another and form isolated groups. All the bonds between cations and anions together form a three-dimensional network.

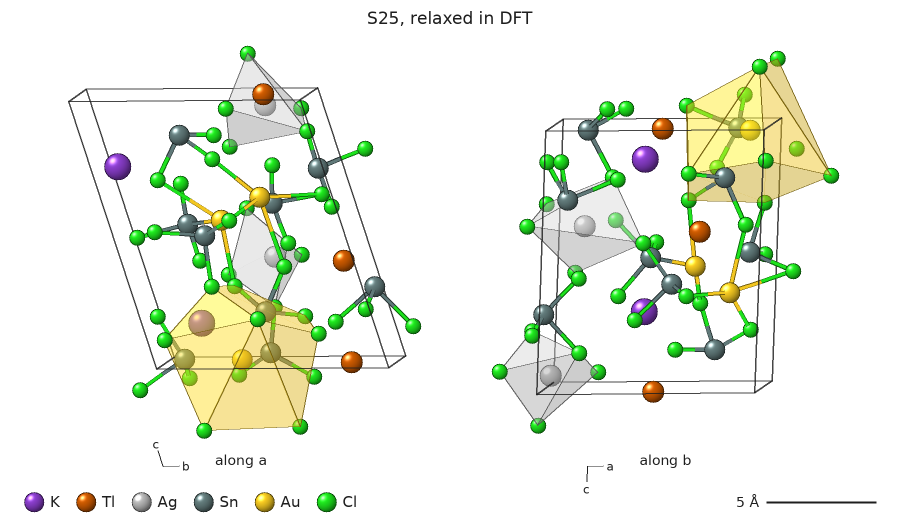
S25, relaxed in DFT, seen along a (left) and along b (right), with its conventional cell outlined. Polyhedra are drawn round Ag and Au where four to nine neighbours enclose it, and the bonds of K and Tl are left out.

Volume 28.86 Å³/atom. Energy +3.5 meV/atom above DFT's lowest, where the learned potential had +3.2 above its own lowest of these.
On the final k-mesh, 3×3×2, the largest force is 0.034 eV/Å.
The gap is 2.39 eV, and the smallest direct one 2.45 eV.
The valence top lies at k = (0.333, 0.000, 0.500) in the calculated cell's axes, and is 35% Cl p, 22% Au d, 18% Sn s, 13% Sn p and 8% Au p. Its inverse masses along x, y and z are 0.05, 0.47 and 1.16 per electron mass.
The conduction bottom lies at k = (0.000, 0.333, 0.000) in the calculated cell's axes, and is 34% Sn s, 26% Cl p, 15% Au s, 10% Au d and 4% Sn p. Its inverse masses along x, y and z are -0.01, 0.13 and 0.18 per electron mass.
The relaxation and the bands in r²SCAN+rVV10 took 15105 s on 16 CPU cores (AMD EPYC).
In our DFT code, on that code's own k-mesh, r²SCAN without rVV10 gives a gap of 2.39 eV and the hybrid with 25.0% exact exchange 3.85 eV. That share is 1/ε∞, with ε∞ = 3.99 from r²SCAN's linear response for S1, since this one's own ε∞ wasn't calculated. Adding the shift gives 3.85 eV.
The density of states per eV and atom, smeared by 0.1 eV, against the energy in eV from the valence top. An orbital's share counts only what lies in the atoms' spheres. Energies with no states are left out. Columns: total, Cl p, Ag d, Sn s, Sn p, Au d, Tl s.
-7.8: 0.07 0.00 0.00 0.02 0.00 0.00 0.00
-7.6: 0.15 0.01 0.00 0.04 0.00 0.01 0.00
-7.4: 0.16 0.01 0.00 0.04 0.00 0.00 0.00
-7.2: 0.21 0.02 0.00 0.06 0.00 0.01 0.00
-7.0: 0.46 0.05 0.00 0.13 0.00 0.02 0.00
-6.8: 0.62 0.07 0.00 0.17 0.00 0.03 0.00
-6.6: 0.10 0.01 0.00 0.03 0.00 0.00 0.00
-6.4: 0.01 0.00 0.00 0.00 0.00 0.00 0.00
-6.2: 0.17 0.02 0.00 0.05 0.00 0.00 0.00
-6.0: 0.04 0.01 0.00 0.01 0.00 0.00 0.00
-5.4: 0.01 0.00 0.00 0.00 0.00 0.00 0.00
-5.2: 0.16 0.02 0.00 0.00 0.01 0.05 0.01
-5.0: 0.15 0.02 0.00 0.00 0.01 0.03 0.02
-4.8: 0.32 0.04 0.00 0.00 0.01 0.04 0.07
-4.6: 0.34 0.05 0.00 0.00 0.03 0.10 0.02
-4.4: 0.54 0.10 0.01 0.00 0.05 0.11 0.01
-4.2: 0.80 0.16 0.02 0.00 0.07 0.18 0.01
-4.0: 1.18 0.25 0.03 0.00 0.09 0.24 0.01
-3.8: 1.18 0.28 0.04 0.00 0.09 0.18 0.01
-3.6: 1.10 0.27 0.04 0.00 0.07 0.16 0.01
-3.4: 0.98 0.23 0.04 0.00 0.04 0.19 0.00
-3.2: 1.23 0.28 0.06 0.00 0.03 0.28 0.00
-3.0: 1.15 0.29 0.07 0.00 0.03 0.19 0.01
-2.8: 1.20 0.34 0.08 0.00 0.02 0.14 0.00
-2.6: 1.36 0.38 0.07 0.00 0.02 0.19 0.00
-2.4: 1.44 0.42 0.08 0.00 0.01 0.19 0.00
-2.2: 1.47 0.46 0.09 0.00 0.01 0.14 0.00
-2.0: 1.58 0.54 0.12 0.00 0.01 0.09 0.00
-1.8: 1.74 0.61 0.15 0.00 0.01 0.05 0.01
-1.6: 1.53 0.53 0.17 0.00 0.01 0.04 0.01
-1.4: 1.10 0.35 0.18 0.00 0.01 0.04 0.02
-1.2: 0.90 0.24 0.24 0.01 0.01 0.02 0.04
-1.0: 0.46 0.11 0.13 0.01 0.01 0.01 0.02
-0.8: 0.42 0.09 0.08 0.01 0.02 0.03 0.01
-0.6: 0.51 0.11 0.10 0.03 0.02 0.03 0.01
-0.4: 0.56 0.12 0.06 0.04 0.03 0.05 0.01
-0.2: 0.46 0.10 0.06 0.04 0.03 0.04 0.00
0.0: 0.14 0.03 0.01 0.01 0.01 0.01 0.00
0.2: 0.01 0.00 0.00 0.00 0.00 0.00 0.00
2.2: 0.01 0.00 0.00 0.00 0.00 0.00 0.00
2.4: 0.19 0.03 0.00 0.04 0.01 0.01 0.00
2.6: 0.20 0.03 0.00 0.04 0.01 0.00 0.00
2.8: 0.07 0.01 0.00 0.01 0.00 0.00 0.00
3.0: 0.17 0.03 0.00 0.03 0.01 0.01 0.00
3.2: 0.09 0.01 0.00 0.01 0.01 0.00 0.00
3.4: 0.39 0.04 0.00 0.02 0.07 0.01 0.00
3.6: 0.43 0.04 0.00 0.02 0.08 0.01 0.00
3.8: 0.30 0.03 0.00 0.01 0.06 0.00 0.00
4.0: 0.32 0.03 0.00 0.01 0.06 0.00 0.00
4.2: 0.31 0.02 0.00 0.01 0.07 0.00 0.00
4.4: 0.40 0.03 0.00 0.01 0.08 0.01 0.00
4.6: 0.49 0.04 0.00 0.01 0.11 0.01 0.00
4.8: 0.53 0.04 0.00 0.01 0.12 0.01 0.00
5.0: 0.61 0.05 0.00 0.01 0.15 0.01 0.00
5.2: 0.61 0.05 0.00 0.01 0.14 0.01 0.00
5.4: 0.63 0.06 0.00 0.01 0.15 0.01 0.00
5.6: 0.54 0.05 0.00 0.01 0.13 0.01 0.00
5.8: 0.49 0.05 0.00 0.01 0.12 0.01 0.00
6.0: 0.40 0.04 0.00 0.01 0.10 0.01 0.00
6.2: 0.35 0.04 0.00 0.01 0.09 0.01 0.00
6.4: 0.22 0.02 0.00 0.00 0.04 0.00 0.00
6.6: 0.08 0.01 0.00 0.00 0.01 0.00 0.00
6.8: 0.22 0.01 0.00 0.00 0.03 0.00 0.00
7.0: 0.34 0.02 0.00 0.00 0.04 0.00 0.00
7.2: 0.40 0.02 0.00 0.00 0.03 0.00 0.00
7.4: 0.45 0.02 0.00 0.00 0.03 0.00 0.00
7.6: 0.45 0.02 0.00 0.00 0.03 0.00 0.00
7.8: 0.48 0.02 0.00 0.00 0.03 0.00 0.00
8.0: 0.47 0.02 0.00 0.00 0.02 0.00 0.00

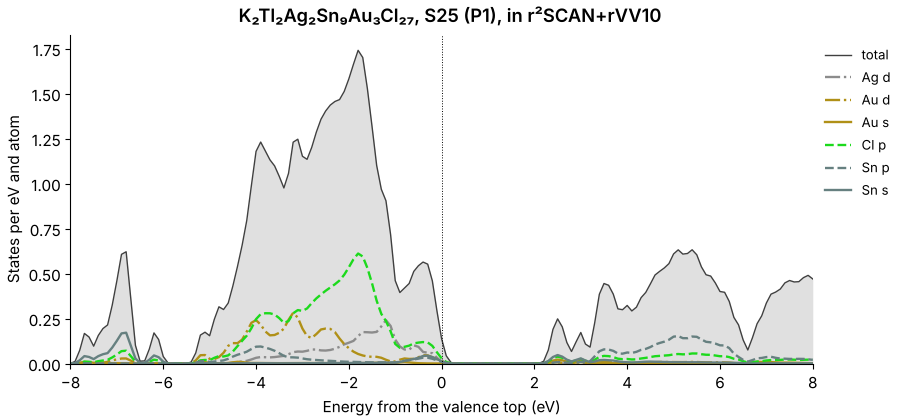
Density of states of S25, smeared by 0.1 eV. The gap on the k-mesh is 2.39 eV. The valence top has most weight on Cl p, and the conduction bottom on Sn s. No bands along a path were calculated for this cell of 45 atoms.

S27, an ordered state, has 45 atoms in the cell that was calculated.
Relaxed:
P1; a 9.901, b 10.851, c 12.701, α 102.2, β 99.7, γ 93.2
K 0.048 0.110 0.415
K 0.602 0.840 0.279
Tl 0.469 0.700 0.891
Tl 0.318 0.121 0.780
Ag 0.141 0.702 0.402
Ag 0.374 0.112 0.134
Sn 0.801 0.084 0.037
Sn 0.988 0.474 0.576
Sn 0.992 0.868 0.718
Sn 0.609 0.745 0.570
Sn 0.713 0.366 0.844
Sn 0.768 0.484 0.187
Sn 0.111 0.406 0.023
Sn 0.102 0.812 0.093
Sn 0.457 0.291 0.447
Au 0.858 0.322 0.029
Au 0.623 0.488 0.549
Au 0.837 0.654 0.650
Cl 0.540 0.054 0.987
Cl 0.804 0.882 0.914
Cl 0.817 0.996 0.200
Cl 0.563 0.444 0.256
Cl 0.900 0.348 0.392
Cl 0.095 0.305 0.642
Cl 0.205 0.566 0.545
Cl 0.114 0.913 0.575
Cl 0.199 0.857 0.846
Cl 0.432 0.710 0.411
Cl 0.718 0.931 0.530
Cl 0.479 0.851 0.697
Cl 0.372 0.134 0.533
Cl 0.738 0.271 0.659
Cl 0.470 0.396 0.791
Cl 0.670 0.641 0.087
Cl 0.791 0.581 0.838
Cl 0.864 0.660 0.347
Cl 0.979 0.088 0.791
Cl 0.319 0.297 0.016
Cl 0.196 0.567 0.190
Cl 0.164 0.539 0.900
Cl 0.361 0.837 0.098
Cl 0.166 0.884 0.301
Cl 0.107 0.050 0.089
Cl 0.553 0.137 0.317
Cl 0.248 0.293 0.322
K has 7 Cl at 2.98–3.43 Å; Tl has 8 or 9 Cl at 3.12–3.70 Å (uncounted ones from 3.76); Ag has 5 or 6 Cl at 2.59–2.93 Å; Sn has 3 Cl at 2.38–2.60 Å; Au has 0 to 4 Cl at 2.77–3.69 Å; Sn–Au contacts of 2.58–2.61 Å.
By those neighbours, the K polyhedra share corners with one another and form isolated groups; the Tl polyhedra share corners and edges with one another and form chains; no two Ag share an anion; no two Sn share an anion; the Au polyhedra share corners with one another and form isolated groups. All the bonds between cations and anions together form isolated groups and a three-dimensional network.
Volume 29.08 Å³/atom. Energy +3.7 meV/atom above DFT's lowest, where the learned potential had +3.5 above its own lowest of these.
On the final k-mesh, 3×2×2, the largest force is 0.026 eV/Å.
The gap is 2.44 eV, and the smallest direct one 2.47 eV.
The valence top lies at k = (0.333, 0.000, 0.000) in the calculated cell's axes, and is 36% Cl p, 17% Sn s, 16% Au d, 12% Sn p and 9% Ag d. Its inverse masses along x, y and z are 0.08, 0.44 and 0.17 per electron mass.
The conduction bottom lies at k = (0.000, 0.500, 0.500) in the calculated cell's axes, and is 34% Sn s, 27% Cl p, 16% Au s, 8% Au d and 4% Cl s. Its inverse masses along x, y and z are 0.67, 0.16 and 0.17 per electron mass.
The relaxation and the bands in r²SCAN+rVV10 took 25256 s on 16 CPU cores (Intel(R) Xeon(R) Processor).
In our DFT code, on that code's own k-mesh, r²SCAN without rVV10 gives a gap of 2.44 eV and the hybrid with 25.0% exact exchange 3.95 eV. That share is 1/ε∞, with ε∞ = 3.99 from r²SCAN's linear response for S1, since this one's own ε∞ wasn't calculated. Adding the shift gives 3.95 eV.

S32, an ordered state of polymorph S37, has 45 atoms in the cell that was calculated.
Relaxed:
P1; a 10.326, b 10.511, c 12.964, α 94.0, β 106.5, γ 98.9
K 0.858 0.607 0.250
K 0.182 0.531 0.733
Tl 0.030 0.052 0.664
Tl 0.231 0.516 0.091
Ag 0.526 0.803 0.628
Ag 0.795 0.545 0.856
Sn 0.893 0.207 0.948
Sn 0.593 0.092 0.485
Sn 0.104 0.969 0.302
Sn 0.275 0.386 0.448
Sn 0.619 0.237 0.135
Sn 0.468 0.190 0.801
Sn 0.596 0.856 0.965
Sn 0.161 0.903 0.983
Sn 0.711 0.535 0.513
Au 0.644 0.108 0.961
Au 0.527 0.327 0.479
Au 0.312 0.152 0.364
Cl 0.897 0.437 0.040
Cl 0.131 0.214 0.055
Cl 0.942 0.314 0.795
Cl 0.566 0.388 0.731
Cl 0.681 0.042 0.672
Cl 0.777 0.034 0.429
Cl 0.442 0.881 0.431
Cl 0.034 0.858 0.437
Cl 0.117 0.769 0.202
Cl 0.307 0.605 0.537
Cl 0.111 0.298 0.535
Cl 0.119 0.431 0.285
Cl 0.649 0.672 0.375
Cl 0.777 0.327 0.310
Cl 0.531 0.437 0.107
Cl 0.280 0.285 0.833
Cl 0.444 0.116 0.204
Cl 0.340 0.081 0.621
Cl 0.890 0.006 0.192
Cl 0.762 0.712 0.015
Cl 0.477 0.708 0.798
Cl 0.450 0.771 0.071
Cl 0.065 0.662 0.901
Cl 0.260 0.930 0.827
Cl 0.933 0.956 0.864
Cl 0.949 0.566 0.527
Cl 0.752 0.690 0.674
K has 7 or 9 Cl at 3.11–3.52 Å; Tl has 7 or 9 Cl at 3.15–3.62 Å; Ag has 5 Cl at 2.63–2.87 Å; Sn has 3 or 4 Cl at 2.36–2.92 Å; Au has 1 or 10 Cl at 2.82–4.40 Å (uncounted ones from 3.39); Sn–Au contacts of 2.55–2.59 Å.
By those neighbours, the K polyhedra share corners with one another and form isolated groups; no two Tl share an anion; the Ag polyhedra share corners with one another and form isolated groups; the Sn polyhedra share corners with one another and form isolated groups; the Au polyhedra share corners with one another and form isolated groups. All the bonds between cations and anions together form a three-dimensional network.
Volume 29.41 Å³/atom. Energy +5.3 meV/atom above DFT's lowest, where the learned potential had +4.1 above its own lowest of these.
On the final k-mesh, 3×3×2, the largest force is 0.043 eV/Å.
The gap is 2.29 eV, and direct.
The valence top lies at k = (0.000, 0.000, 0.500) in the calculated cell's axes, and is 34% Cl p, 22% Au d, 16% Sn s, 14% Sn p and 8% Au p. Its inverse masses along x, y and z are 0.23, 0.08 and 1.03 per electron mass.
The conduction bottom lies at k = (0.000, 0.000, 0.500) in the calculated cell's axes, and is 32% Sn s, 26% Cl p, 15% Au s, 8% Au d and 5% Sn p. Its inverse masses along x, y and z are 0.55, 0.38 and 0.38 per electron mass.
The relaxation and the bands in r²SCAN+rVV10 took 19623 s on 16 CPU cores (AMD EPYC).
In our DFT code, on that code's own k-mesh, r²SCAN without rVV10 gives a gap of 2.30 eV and the hybrid with 25.0% exact exchange 3.75 eV. That share is 1/ε∞, with ε∞ = 3.99 from r²SCAN's linear response for S1, since this one's own ε∞ wasn't calculated. Adding the shift gives 3.74 eV.

S35, an ordered state, has 45 atoms in the cell that was calculated.
Relaxed:
P1; a 9.969, b 10.849, c 12.771, α 102.7, β 96.8, γ 96.2
K 0.441 0.127 0.168
K 0.374 0.127 0.774
Tl 0.026 0.095 0.402
Tl 0.521 0.738 0.888
Ag 0.179 0.704 0.405
Ag 0.476 0.648 0.181
Sn 0.820 0.086 0.032
Sn 0.955 0.477 0.538
Sn 0.035 0.884 0.716
Sn 0.645 0.780 0.546
Sn 0.722 0.374 0.857
Sn 0.803 0.493 0.185
Sn 0.133 0.398 0.012
Sn 0.120 0.811 0.093
Sn 0.458 0.321 0.475
Au 0.876 0.326 0.021
Au 0.643 0.516 0.536
Au 0.857 0.687 0.628
Cl 0.567 0.054 0.956
Cl 0.836 0.877 0.920
Cl 0.765 0.017 0.192
Cl 0.697 0.653 0.097
Cl 0.914 0.346 0.353
Cl 0.983 0.307 0.624
Cl 0.197 0.558 0.535
Cl 0.170 0.931 0.579
Cl 0.224 0.869 0.847
Cl 0.468 0.747 0.392
Cl 0.774 0.962 0.513
Cl 0.508 0.868 0.678
Cl 0.300 0.251 0.583
Cl 0.658 0.217 0.689
Cl 0.495 0.433 0.848
Cl 0.588 0.435 0.249
Cl 0.815 0.564 0.802
Cl 0.893 0.666 0.346
Cl 0.019 0.101 0.793
Cl 0.327 0.283 0.009
Cl 0.222 0.556 0.187
Cl 0.195 0.540 0.900
Cl 0.381 0.834 0.096
Cl 0.182 0.880 0.301
Cl 0.111 0.048 0.109
Cl 0.537 0.125 0.404
Cl 0.283 0.307 0.325
K has 8 or 9 Cl at 3.06–3.56 Å; Tl has 8 or 9 Cl at 3.07–3.80 Å (uncounted ones from 3.87); Ag has 5 or 6 Cl at 2.54–3.00 Å; Sn has 3 Cl at 2.37–2.58 Å; Au has 0 to 7 Cl at 2.88–4.18 Å (uncounted ones from 3.62); Sn–Au contacts of 2.57–2.58 Å.
By those neighbours, the K polyhedra share edges with one another and form isolated groups; no two Tl share an anion; the Ag polyhedra share edges with one another and form isolated groups; no two Sn share an anion; the Au polyhedra share corners with one another and form isolated groups. All the bonds between cations and anions together form isolated groups and a three-dimensional network.
Volume 29.45 Å³/atom. Energy +5.4 meV/atom above DFT's lowest, where the learned potential had +4.4 above its own lowest of these.
On the final k-mesh, 3×2×2, the largest force is 0.042 eV/Å.
The gap is 2.34 eV, and direct.
The valence top lies at k = (0.000, 0.000, 0.500) in the calculated cell's axes, and is 34% Cl p, 30% Ag d, 11% Sn s, 10% Au d and 8% Sn p. Its inverse masses along x, y and z are 0.48, 0.21 and 0.09 per electron mass.
The conduction bottom lies at k = (0.000, 0.000, 0.500) in the calculated cell's axes, and is 33% Sn s, 26% Cl p, 15% Au s, 6% Sn p and 5% Cl s. Its inverse masses along x, y and z are 0.56, 0.68 and 0.57 per electron mass.
The relaxation and the bands in r²SCAN+rVV10 took 10363 s on 16 CPU cores (AMD EPYC).
In our DFT code, on that code's own k-mesh, r²SCAN without rVV10 gives a gap of 2.35 eV and the hybrid with 25.0% exact exchange 3.88 eV. That share is 1/ε∞, with ε∞ = 3.99 from r²SCAN's linear response for S1, since this one's own ε∞ wasn't calculated. Adding the shift gives 3.87 eV.

S37, an ordered state, has 45 atoms in the cell that was calculated.
Relaxed:
P1; a 10.333, b 10.490, c 12.952, α 93.4, β 106.0, γ 99.6
K 0.026 0.047 0.651
K 0.872 0.609 0.255
Tl 0.211 0.504 0.075
Tl 0.184 0.541 0.741
Ag 0.532 0.804 0.622
Ag 0.776 0.540 0.867
Sn 0.887 0.196 0.950
Sn 0.595 0.100 0.484
Sn 0.100 0.979 0.296
Sn 0.276 0.391 0.446
Sn 0.613 0.237 0.132
Sn 0.463 0.183 0.795
Sn 0.591 0.851 0.964
Sn 0.164 0.902 0.965
Sn 0.713 0.543 0.510
Au 0.633 0.104 0.959
Au 0.528 0.334 0.473
Au 0.311 0.161 0.357
Cl 0.885 0.427 0.046
Cl 0.121 0.205 0.065
Cl 0.946 0.317 0.805
Cl 0.563 0.389 0.732
Cl 0.678 0.049 0.671
Cl 0.784 0.040 0.436
Cl 0.443 0.889 0.429
Cl 0.039 0.860 0.432
Cl 0.115 0.787 0.189
Cl 0.311 0.609 0.539
Cl 0.110 0.301 0.532
Cl 0.125 0.445 0.286
Cl 0.658 0.682 0.371
Cl 0.772 0.327 0.305
Cl 0.516 0.431 0.108
Cl 0.271 0.265 0.831
Cl 0.446 0.105 0.206
Cl 0.338 0.087 0.614
Cl 0.881 0.012 0.194
Cl 0.758 0.712 0.025
Cl 0.494 0.703 0.796
Cl 0.427 0.757 0.055
Cl 0.040 0.663 0.901
Cl 0.239 0.893 0.794
Cl 0.935 0.964 0.857
Cl 0.952 0.565 0.523
Cl 0.758 0.699 0.668
K has 9 Cl at 3.13–3.75 Å; Tl has 7 or 8 Cl at 3.10–3.64 Å; Ag has 5 Cl at 2.61–3.12 Å; Sn has 3 or 4 Cl at 2.37–2.83 Å; Au has 1 to 11 Cl at 2.79–4.41 Å (uncounted ones from 3.40); Sn–Au contacts of 2.55–2.59 Å.
By those neighbours, the K polyhedra share corners with one another and form isolated groups; the Tl polyhedra share corners with one another and form isolated groups; the Ag polyhedra share corners with one another and form isolated groups; the Sn polyhedra share corners with one another and form isolated groups; the Au polyhedra share corners with one another and form chains. All the bonds between cations and anions together form a three-dimensional network.
Volume 29.38 Å³/atom. Energy +5.8 meV/atom above DFT's lowest, where the learned potential had +4.5 above its own lowest of these.
On the final k-mesh, 3×3×2, the largest force is 0.043 eV/Å.
The gap is 2.27 eV, and direct.
The valence top lies at k = (0.000, 0.000, 0.500) in the calculated cell's axes, and is 34% Cl p, 23% Au d, 16% Sn s, 14% Sn p and 8% Au p. Its inverse masses along x, y and z are 0.32, 0.05 and 1.25 per electron mass.
The conduction bottom lies at k = (0.000, 0.000, 0.500) in the calculated cell's axes, and is 32% Sn s, 27% Cl p, 16% Au s, 8% Au d and 5% Sn p. Its inverse masses along x, y and z are 0.35, 0.34 and 0.20 per electron mass.
The relaxation and the bands in r²SCAN+rVV10 took 15985 s on 16 CPU cores (AMD EPYC).
In our DFT code, on that code's own k-mesh, r²SCAN without rVV10 gives a gap of 2.28 eV and the hybrid with 25.0% exact exchange 3.72 eV. That share is 1/ε∞, with ε∞ = 3.99 from r²SCAN's linear response for S1, since this one's own ε∞ wasn't calculated. Adding the shift gives 3.71 eV.

S4, an ordered state of polymorph S2, has 45 atoms in the cell that was calculated.
Its relaxation, from the learned potential's structure, with the volume in Å³/atom, the pressure in GPa, the largest force in eV/Å and the energy in meV/atom above the last step's:
29.050 +0.89 0.313 +2.43
29.635 +0.62 0.300 +2.71
29.173 +0.03 0.104 +0.16
29.419 -0.09 0.076 +0.44
29.284 +0.05 0.023 +0.11
29.133 +0.15 0.031 +0.06
29.059 +0.09 0.090 +0.08
29.107 +0.06 0.017 0.00
Relaxed:
P1; a 10.167, b 10.599, c 12.901, α 106.4, β 91.6, γ 99.9
K 0.162 0.673 0.382
K 0.417 0.043 0.712
Tl 0.519 0.792 0.983
Tl 0.719 0.904 0.368
Ag 0.069 0.097 0.324
Ag 0.394 0.183 0.107
Sn 0.802 0.117 0.028
Sn 0.904 0.382 0.493
Sn 0.005 0.891 0.719
Sn 0.598 0.687 0.595
Sn 0.761 0.403 0.862
Sn 0.772 0.505 0.195
Sn 0.155 0.415 0.019
Sn 0.093 0.848 0.052
Sn 0.447 0.272 0.494
Au 0.894 0.373 0.031
Au 0.668 0.446 0.548
Au 0.842 0.663 0.664
Cl 0.563 0.083 0.941
Cl 0.815 0.886 0.919
Cl 0.715 0.035 0.178
Cl 0.588 0.355 0.243
Cl 0.959 0.343 0.306
Cl 0.954 0.168 0.504
Cl 0.118 0.525 0.561
Cl 0.140 0.923 0.571
Cl 0.196 0.908 0.846
Cl 0.475 0.665 0.427
Cl 0.682 0.922 0.620
Cl 0.425 0.727 0.715
Cl 0.305 0.274 0.637
Cl 0.685 0.239 0.689
Cl 0.590 0.527 0.840
Cl 0.638 0.658 0.155
Cl 0.939 0.536 0.790
Cl 0.836 0.642 0.386
Cl 0.982 0.119 0.786
Cl 0.312 0.269 0.948
Cl 0.287 0.509 0.189
Cl 0.246 0.586 0.937
Cl 0.331 0.948 0.139
Cl 0.024 0.842 0.250
Cl 0.072 0.097 0.106
Cl 0.449 0.034 0.442
Cl 0.289 0.271 0.350
K has 7 or 9 Cl at 3.05–3.62 Å; Tl has 8 Cl at 3.11–3.57 Å; Ag has 4 or 5 Cl at 2.56–3.07 Å; Sn has 3 Cl at 2.37–2.68 Å; Au has 1 to 9 Cl at 2.66–4.32 Å (uncounted ones from 3.51); Sn–Au contacts of 2.58–2.59 Å.
By those neighbours, the K polyhedra share corners with one another and form isolated groups; the Tl polyhedra share edges with one another and form isolated groups; no two Ag share an anion; no two Sn share an anion; the Au polyhedra share corners with one another and form isolated groups. All the bonds between cations and anions together form a three-dimensional network.

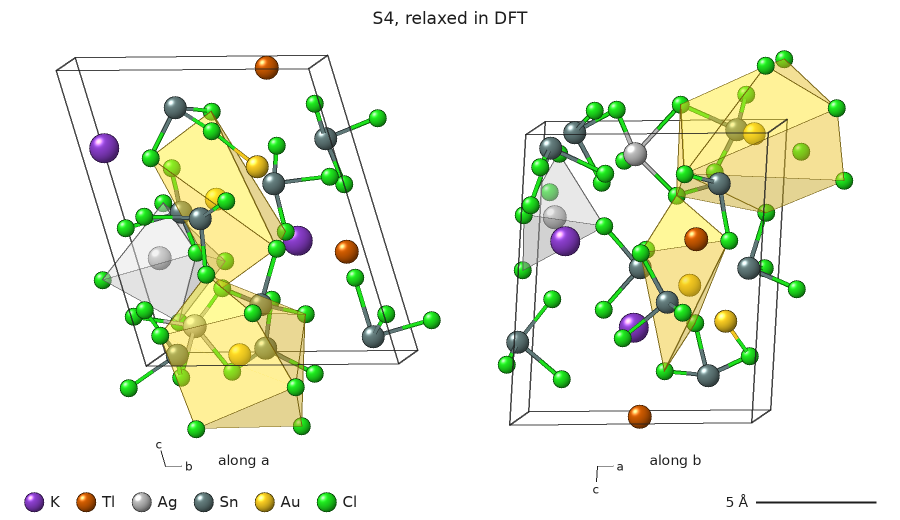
S4, relaxed in DFT, seen along a (left) and along b (right), with its conventional cell outlined. Polyhedra are drawn round Ag and Au where four to nine neighbours enclose it, and the bonds of K and Tl are left out.

Volume 29.11 Å³/atom. Energy +0.9 meV/atom above DFT's lowest, where the learned potential had +0.7 above its own lowest of these.
On the final k-mesh, 3×3×2, the largest force is 0.053 eV/Å.
The gap is 2.35 eV, and the smallest direct one 2.41 eV.
The valence top lies at k = (0.000, 0.000, 0.500) in the calculated cell's axes, and is 33% Cl p, 24% Au d, 16% Sn s, 12% Sn p and 7% Au p. Its inverse masses along x, y and z are 0.06, 0.25 and 0.93 per electron mass.
The conduction bottom lies at k = (0.000, 0.333, 0.000) in the calculated cell's axes, and is 32% Sn s, 25% Cl p, 15% Au s, 8% Au d and 8% Sn p. Its inverse masses along x, y and z are 0.16, 0.30 and 0.77 per electron mass.
The relaxation and the bands in r²SCAN+rVV10 took 29152 s on 16 CPU cores (Intel(R) Xeon(R) Processor).
In our DFT code, on that code's own k-mesh, r²SCAN without rVV10 gives a gap of 2.33 eV and the hybrid with 25.0% exact exchange 3.79 eV. That share is 1/ε∞, with ε∞ = 3.99 from r²SCAN's linear response for S1, since this one's own ε∞ wasn't calculated. Adding the shift gives 3.80 eV.
The density of states per eV and atom, smeared by 0.1 eV, against the energy in eV from the valence top. An orbital's share counts only what lies in the atoms' spheres. Energies with no states are left out. Columns: total, Cl p, Ag d, Sn s, Sn p, Au d, Tl s, Tl p.
-7.8: 0.08 0.01 0.00 0.02 0.00 0.00 0.00 0.00
-7.6: 0.15 0.01 0.00 0.04 0.00 0.01 0.00 0.00
-7.4: 0.18 0.01 0.00 0.05 0.00 0.00 0.00 0.00
-7.2: 0.19 0.02 0.00 0.05 0.00 0.01 0.00 0.00
-7.0: 0.54 0.06 0.00 0.15 0.00 0.03 0.00 0.00
-6.8: 0.59 0.07 0.00 0.16 0.00 0.03 0.00 0.00
-6.6: 0.05 0.01 0.00 0.01 0.00 0.00 0.00 0.00
-6.4: 0.10 0.01 0.00 0.03 0.00 0.00 0.00 0.00
-6.2: 0.12 0.01 0.00 0.03 0.00 0.00 0.00 0.00
-5.2: 0.12 0.01 0.00 0.00 0.01 0.03 0.00 0.00
-5.0: 0.22 0.03 0.00 0.00 0.01 0.04 0.03 0.00
-4.8: 0.29 0.04 0.00 0.00 0.01 0.03 0.06 0.00
-4.6: 0.39 0.06 0.00 0.00 0.03 0.11 0.02 0.00
-4.4: 0.71 0.13 0.01 0.00 0.06 0.17 0.01 0.00
-4.2: 0.80 0.16 0.01 0.00 0.07 0.19 0.00 0.00
-4.0: 1.09 0.24 0.02 0.00 0.09 0.22 0.01 0.00
-3.8: 1.16 0.28 0.03 0.00 0.08 0.17 0.01 0.00
-3.6: 1.22 0.31 0.05 0.00 0.08 0.16 0.01 0.00
-3.4: 1.08 0.25 0.06 0.00 0.05 0.21 0.00 0.00
-3.2: 1.13 0.25 0.06 0.00 0.03 0.28 0.00 0.00
-3.0: 1.18 0.31 0.07 0.00 0.02 0.19 0.00 0.00
-2.8: 1.33 0.37 0.08 0.00 0.02 0.18 0.00 0.00
-2.6: 1.37 0.38 0.07 0.00 0.02 0.21 0.00 0.00
-2.4: 1.39 0.43 0.07 0.00 0.01 0.16 0.00 0.00
-2.2: 1.50 0.51 0.07 0.00 0.01 0.09 0.00 0.00
-2.0: 1.70 0.61 0.09 0.00 0.01 0.07 0.00 0.00
-1.8: 1.64 0.58 0.14 0.00 0.01 0.06 0.01 0.00
-1.6: 1.49 0.51 0.18 0.00 0.01 0.05 0.01 0.00
-1.4: 0.91 0.26 0.20 0.00 0.01 0.03 0.02 0.00
-1.2: 0.44 0.11 0.13 0.00 0.00 0.01 0.03 0.00
-1.0: 0.66 0.14 0.22 0.01 0.01 0.02 0.02 0.00
-0.8: 0.61 0.13 0.17 0.01 0.01 0.03 0.02 0.00
-0.6: 0.53 0.11 0.10 0.03 0.02 0.03 0.01 0.00
-0.4: 0.49 0.10 0.05 0.04 0.03 0.04 0.01 0.00
-0.2: 0.38 0.08 0.03 0.03 0.02 0.04 0.00 0.00
0.0: 0.16 0.03 0.01 0.02 0.01 0.02 0.00 0.00
0.2: 0.01 0.00 0.00 0.00 0.00 0.00 0.00 0.00
2.2: 0.02 0.00 0.00 0.00 0.00 0.00 0.00 0.00
2.4: 0.19 0.03 0.00 0.04 0.01 0.01 0.00 0.00
2.6: 0.23 0.04 0.00 0.04 0.01 0.01 0.00 0.00
2.8: 0.21 0.03 0.00 0.03 0.01 0.01 0.00 0.00
3.0: 0.05 0.01 0.00 0.01 0.01 0.00 0.00 0.00
3.2: 0.18 0.02 0.00 0.01 0.03 0.00 0.00 0.00
3.4: 0.18 0.02 0.00 0.01 0.03 0.00 0.00 0.00
3.6: 0.42 0.04 0.00 0.02 0.08 0.01 0.00 0.01
3.8: 0.30 0.03 0.00 0.01 0.06 0.01 0.00 0.00
4.0: 0.27 0.02 0.00 0.01 0.06 0.00 0.00 0.01
4.2: 0.38 0.03 0.00 0.01 0.09 0.01 0.00 0.01
4.4: 0.49 0.04 0.00 0.01 0.11 0.01 0.00 0.01
4.6: 0.54 0.05 0.00 0.01 0.12 0.01 0.00 0.02
4.8: 0.59 0.05 0.00 0.01 0.13 0.01 0.00 0.03
5.0: 0.62 0.05 0.00 0.01 0.15 0.01 0.00 0.03
5.2: 0.59 0.05 0.00 0.01 0.14 0.01 0.00 0.03
5.4: 0.57 0.05 0.00 0.01 0.14 0.01 0.00 0.03
5.6: 0.56 0.05 0.00 0.01 0.14 0.01 0.00 0.03
5.8: 0.44 0.04 0.00 0.01 0.10 0.01 0.00 0.04
6.0: 0.50 0.05 0.00 0.01 0.10 0.01 0.00 0.05
6.2: 0.31 0.03 0.00 0.00 0.06 0.00 0.00 0.03
6.4: 0.14 0.01 0.00 0.00 0.02 0.00 0.00 0.02
6.6: 0.16 0.01 0.00 0.00 0.02 0.00 0.00 0.00
6.8: 0.31 0.02 0.00 0.00 0.03 0.00 0.00 0.00
7.0: 0.39 0.02 0.00 0.00 0.03 0.00 0.00 0.01
7.2: 0.39 0.02 0.00 0.00 0.03 0.00 0.00 0.00
7.4: 0.45 0.02 0.00 0.00 0.03 0.00 0.00 0.00
7.6: 0.44 0.02 0.00 0.00 0.03 0.00 0.00 0.00
7.8: 0.45 0.02 0.00 0.00 0.02 0.00 0.00 0.00

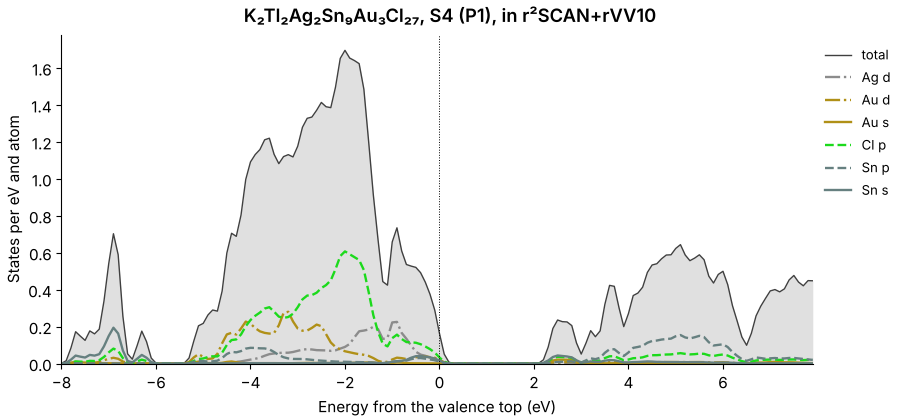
Density of states of S4, smeared by 0.1 eV. The gap on the k-mesh is 2.35 eV. The valence top has most weight on Cl p, and the conduction bottom on Sn s. No bands along a path were calculated for this cell of 45 atoms.

S6, an ordered state, has 45 atoms in the cell that was calculated.
Its relaxation, from the learned potential's structure, with the volume in Å³/atom, the pressure in GPa, the largest force in eV/Å and the energy in meV/atom above the last step's:
28.853 +0.90 0.303 +2.38
29.434 +0.63 0.291 +2.64
28.972 +0.08 0.056 +0.11
28.848 +0.04 0.091 +0.17
28.929 +0.07 0.026 0.00
Relaxed:
P1; a 10.208, b 10.571, c 12.808, α 106.2, β 91.7, γ 100.2
K 0.164 0.665 0.386
K 0.417 0.047 0.711
Tl 0.507 0.782 0.981
Tl 0.720 0.903 0.365
Ag 0.077 0.103 0.331
Ag 0.409 0.172 0.108
Sn 0.804 0.115 0.028
Sn 0.901 0.382 0.497
Sn 0.008 0.893 0.720
Sn 0.597 0.690 0.593
Sn 0.753 0.403 0.868
Sn 0.782 0.506 0.197
Sn 0.159 0.431 0.010
Sn 0.093 0.843 0.060
Sn 0.447 0.274 0.492
Au 0.902 0.372 0.031
Au 0.667 0.448 0.550
Au 0.838 0.668 0.667
Cl 0.565 0.082 0.938
Cl 0.810 0.882 0.922
Cl 0.708 0.042 0.179
Cl 0.590 0.364 0.243
Cl 0.964 0.347 0.310
Cl 0.951 0.166 0.506
Cl 0.113 0.525 0.572
Cl 0.142 0.921 0.571
Cl 0.197 0.911 0.850
Cl 0.477 0.663 0.421
Cl 0.679 0.926 0.618
Cl 0.422 0.728 0.710
Cl 0.300 0.272 0.631
Cl 0.688 0.241 0.690
Cl 0.574 0.514 0.841
Cl 0.658 0.663 0.147
Cl 0.925 0.550 0.802
Cl 0.839 0.644 0.389
Cl 0.987 0.122 0.788
Cl 0.319 0.282 0.968
Cl 0.289 0.588 0.169
Cl 0.241 0.559 0.889
Cl 0.331 0.946 0.144
Cl 0.027 0.846 0.258
Cl 0.066 0.088 0.108
Cl 0.449 0.036 0.438
Cl 0.292 0.278 0.345
K has 7 or 8 Cl at 3.06–3.49 Å; Tl has 8 Cl at 3.11–3.55 Å; Ag has 4 Cl at 2.55–2.81 Å; Sn has 3 or 4 Cl at 2.37–2.92 Å; Au has 1 to 9 Cl at 2.62–4.37 Å (uncounted ones from 3.47); Sn–Au contacts of 2.58–2.59 Å.
By those neighbours, the K polyhedra share corners with one another and form isolated groups; the Tl polyhedra share edges with one another and form isolated groups; no two Ag share an anion; the Sn polyhedra share corners with one another and form isolated groups; the Au polyhedra share corners with one another and form isolated groups. All the bonds between cations and anions together form a three-dimensional network.

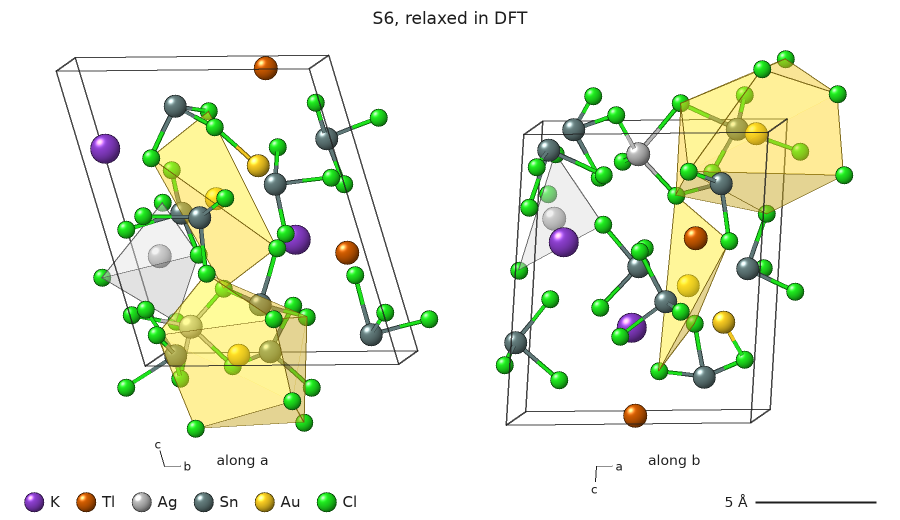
S6, relaxed in DFT, seen along a (left) and along b (right), with its conventional cell outlined. Polyhedra are drawn round Ag and Au where four to nine neighbours enclose it, and the bonds of K and Tl are left out.

Volume 28.93 Å³/atom. Energy +0.5 meV/atom above DFT's lowest, where the learned potential had +0.8 above its own lowest of these.
On the final k-mesh, 3×3×2, the largest force is 0.051 eV/Å.
The gap is 2.33 eV, and the smallest direct one 2.36 eV.
The valence top lies at k = (0.000, 0.000, 0.500) in the calculated cell's axes, and is 32% Cl p, 25% Au d, 17% Sn s, 12% Sn p and 6% Au p. Its inverse masses along x, y and z are 0.06, 0.32 and 1.07 per electron mass.
The conduction bottom lies at k = (0.000, 0.333, 0.000) in the calculated cell's axes, and is 33% Sn s, 26% Cl p, 15% Au s, 7% Sn p and 7% Au d. Its inverse masses along x, y and z are -0.14, 0.21 and 0.65 per electron mass.
The relaxation and the bands in r²SCAN+rVV10 took 17213 s on 16 CPU cores (AMD EPYC).
In our DFT code, on that code's own k-mesh, r²SCAN without rVV10 gives a gap of 2.32 eV and the hybrid with 25.0% exact exchange 3.77 eV. That share is 1/ε∞, with ε∞ = 3.99 from r²SCAN's linear response for S1, since this one's own ε∞ wasn't calculated. Adding the shift gives 3.78 eV.
The bands nearest the valence top, in eV from it:
Γ: -0.75 -0.69 -0.63 -0.55 -0.47 -0.39 -0.19 -0.14 2.41 2.47 2.83 3.21 3.45 3.57 3.66 3.75
X: -0.74 -0.72 -0.64 -0.49 -0.46 -0.39 -0.23 0.00 2.36 2.49 2.77 3.20 3.39 3.59 3.68 3.84
Y: -0.73 -0.69 -0.55 -0.48 -0.45 -0.39 -0.23 -0.08 2.40 2.67 2.81 3.22 3.43 3.58 3.61 3.71
Z: -0.78 -0.69 -0.59 -0.56 -0.37 -0.34 -0.23 -0.14 2.32 2.49 2.70 3.24 3.52 3.56 3.71 3.75
R_2: -0.76 -0.69 -0.63 -0.56 -0.43 -0.34 -0.30 -0.09 2.46 2.61 2.81 3.25 3.36 3.52 3.68 3.75
T_2: -0.76 -0.65 -0.60 -0.49 -0.48 -0.40 -0.25 -0.16 2.36 2.66 2.78 3.29 3.43 3.59 3.67 3.74
U_2: -0.75 -0.67 -0.66 -0.56 -0.43 -0.33 -0.21 -0.06 2.43 2.49 2.71 3.23 3.35 3.51 3.66 3.80
V_2: -0.74 -0.65 -0.62 -0.50 -0.46 -0.33 -0.27 0.00 2.46 2.61 2.77 3.15 3.37 3.55 3.73 3.77
0.2 of the way from Γ to X: -0.75 -0.69 -0.63 -0.55 -0.47 -0.39 -0.19 -0.12 2.40 2.47 2.82 3.21 3.45 3.58 3.65 3.75
0.4 of the way from Γ to X: -0.74 -0.70 -0.63 -0.53 -0.46 -0.40 -0.20 -0.08 2.39 2.48 2.80 3.20 3.44 3.60 3.64 3.77
0.6 of the way from Γ to X: -0.74 -0.71 -0.63 -0.51 -0.46 -0.40 -0.22 -0.04 2.38 2.48 2.79 3.20 3.42 3.61 3.64 3.80
0.8 of the way from Γ to X: -0.74 -0.71 -0.64 -0.50 -0.46 -0.40 -0.23 -0.01 2.36 2.49 2.78 3.20 3.40 3.60 3.67 3.83
0.2 of the way from Y to Γ: -0.73 -0.69 -0.56 -0.50 -0.45 -0.39 -0.22 -0.09 2.40 2.65 2.82 3.21 3.43 3.58 3.62 3.71
0.4 of the way from Y to Γ: -0.74 -0.70 -0.57 -0.52 -0.45 -0.39 -0.21 -0.11 2.40 2.60 2.83 3.21 3.44 3.58 3.63 3.71
0.6 of the way from Y to Γ: -0.74 -0.70 -0.60 -0.54 -0.45 -0.39 -0.20 -0.12 2.40 2.54 2.83 3.21 3.45 3.57 3.65 3.72
0.8 of the way from Y to Γ: -0.75 -0.69 -0.62 -0.55 -0.46 -0.39 -0.19 -0.13 2.40 2.49 2.83 3.21 3.45 3.57 3.66 3.74
0.2 of the way from Γ to Z: -0.75 -0.69 -0.63 -0.55 -0.46 -0.38 -0.19 -0.14 2.40 2.48 2.81 3.21 3.46 3.57 3.65 3.75
0.4 of the way from Γ to Z: -0.75 -0.69 -0.61 -0.55 -0.45 -0.37 -0.20 -0.14 2.37 2.49 2.77 3.23 3.48 3.55 3.64 3.76
0.6 of the way from Γ to Z: -0.76 -0.69 -0.59 -0.55 -0.41 -0.35 -0.21 -0.14 2.34 2.50 2.73 3.24 3.50 3.55 3.66 3.77
0.8 of the way from Γ to Z: -0.78 -0.69 -0.59 -0.56 -0.38 -0.34 -0.22 -0.14 2.32 2.50 2.70 3.24 3.52 3.55 3.69 3.76
0.2 of the way from R_2 to Γ: -0.76 -0.69 -0.62 -0.56 -0.45 -0.35 -0.26 -0.09 2.46 2.60 2.81 3.24 3.36 3.52 3.67 3.73
0.4 of the way from R_2 to Γ: -0.75 -0.69 -0.59 -0.56 -0.48 -0.38 -0.22 -0.10 2.45 2.56 2.81 3.24 3.37 3.53 3.67 3.70
0.6 of the way from R_2 to Γ: -0.75 -0.69 -0.60 -0.55 -0.49 -0.39 -0.19 -0.12 2.42 2.52 2.82 3.22 3.40 3.55 3.67 3.70
0.8 of the way from R_2 to Γ: -0.75 -0.69 -0.62 -0.55 -0.48 -0.39 -0.18 -0.13 2.41 2.49 2.83 3.21 3.44 3.57 3.65 3.73
0.2 of the way from Γ to T_2: -0.75 -0.69 -0.61 -0.55 -0.47 -0.39 -0.20 -0.12 2.39 2.50 2.82 3.22 3.45 3.56 3.65 3.75
0.4 of the way from Γ to T_2: -0.74 -0.69 -0.58 -0.54 -0.48 -0.40 -0.23 -0.11 2.37 2.55 2.79 3.24 3.45 3.54 3.65 3.74
0.6 of the way from Γ to T_2: -0.75 -0.66 -0.58 -0.53 -0.47 -0.40 -0.26 -0.12 2.36 2.61 2.78 3.27 3.44 3.53 3.67 3.74
0.8 of the way from Γ to T_2: -0.76 -0.64 -0.60 -0.51 -0.47 -0.40 -0.26 -0.14 2.36 2.65 2.78 3.28 3.43 3.57 3.68 3.74
0.2 of the way from U_2 to Γ: -0.75 -0.67 -0.66 -0.56 -0.43 -0.34 -0.21 -0.07 2.43 2.49 2.73 3.23 3.36 3.52 3.66 3.80
0.4 of the way from U_2 to Γ: -0.75 -0.67 -0.65 -0.56 -0.44 -0.37 -0.19 -0.10 2.42 2.48 2.76 3.22 3.38 3.54 3.66 3.78
0.6 of the way from U_2 to Γ: -0.75 -0.68 -0.64 -0.55 -0.45 -0.38 -0.18 -0.12 2.42 2.47 2.79 3.21 3.41 3.57 3.66 3.76
0.8 of the way from U_2 to Γ: -0.75 -0.69 -0.64 -0.55 -0.47 -0.38 -0.18 -0.13 2.41 2.47 2.82 3.21 3.44 3.58 3.66 3.75
0.2 of the way from Γ to V_2: -0.74 -0.69 -0.62 -0.55 -0.46 -0.39 -0.20 -0.11 2.40 2.49 2.82 3.21 3.44 3.58 3.65 3.75
0.4 of the way from Γ to V_2: -0.73 -0.68 -0.61 -0.54 -0.44 -0.40 -0.22 -0.07 2.39 2.54 2.81 3.21 3.42 3.61 3.63 3.77
0.6 of the way from Γ to V_2: -0.74 -0.67 -0.61 -0.53 -0.43 -0.38 -0.24 -0.03 2.41 2.58 2.79 3.19 3.39 3.59 3.67 3.78
0.8 of the way from Γ to V_2: -0.74 -0.66 -0.61 -0.51 -0.44 -0.35 -0.26 -0.01 2.44 2.60 2.77 3.17 3.38 3.56 3.71 3.78
The density of states per eV and atom, smeared by 0.1 eV, against the energy in eV from the valence top. An orbital's share counts only what lies in the atoms' spheres. Energies with no states are left out. Columns: total, Cl p, K d, Ag d, Sn s, Sn p, Au d, Tl s.
-7.8: 0.13 0.01 0.00 0.00 0.03 0.00 0.01 0.00
-7.6: 0.11 0.01 0.00 0.00 0.03 0.00 0.00 0.00
-7.4: 0.18 0.02 0.00 0.00 0.05 0.00 0.00 0.00
-7.2: 0.23 0.02 0.00 0.00 0.06 0.00 0.01 0.00
-7.0: 0.58 0.07 0.00 0.00 0.16 0.00 0.03 0.00
-6.8: 0.51 0.06 0.00 0.00 0.14 0.00 0.02 0.00
-6.6: 0.04 0.00 0.00 0.00 0.01 0.00 0.00 0.00
-6.4: 0.16 0.02 0.00 0.00 0.04 0.00 0.00 0.00
-6.2: 0.05 0.01 0.00 0.00 0.01 0.00 0.00 0.00
-5.4: 0.01 0.00 0.00 0.00 0.00 0.00 0.00 0.00
-5.2: 0.16 0.02 0.00 0.00 0.00 0.01 0.04 0.00
-5.0: 0.20 0.03 0.00 0.00 0.00 0.01 0.03 0.03
-4.8: 0.31 0.04 0.00 0.00 0.00 0.01 0.04 0.06
-4.6: 0.52 0.08 0.00 0.00 0.00 0.04 0.14 0.02
-4.4: 0.68 0.13 0.00 0.01 0.00 0.06 0.15 0.01
-4.2: 0.82 0.17 0.00 0.02 0.00 0.07 0.18 0.00
-4.0: 1.13 0.25 0.00 0.03 0.00 0.09 0.21 0.01
-3.8: 1.22 0.29 0.00 0.04 0.00 0.09 0.17 0.01
-3.6: 1.16 0.29 0.00 0.05 0.00 0.07 0.16 0.01
-3.4: 1.08 0.25 0.00 0.06 0.00 0.05 0.22 0.00
-3.2: 1.15 0.26 0.00 0.07 0.00 0.03 0.28 0.00
-3.0: 1.24 0.32 0.00 0.07 0.00 0.03 0.20 0.00
-2.8: 1.31 0.36 0.00 0.07 0.00 0.02 0.19 0.00
-2.6: 1.37 0.39 0.00 0.07 0.00 0.02 0.21 0.00
-2.4: 1.38 0.43 0.00 0.07 0.00 0.01 0.13 0.00
-2.2: 1.50 0.52 0.00 0.07 0.00 0.01 0.08 0.01
-2.0: 1.74 0.62 0.00 0.11 0.00 0.01 0.07 0.01
-1.8: 1.66 0.57 0.00 0.17 0.00 0.01 0.05 0.01
-1.6: 1.38 0.47 0.00 0.17 0.00 0.01 0.05 0.01
-1.4: 0.80 0.22 0.00 0.18 0.00 0.01 0.03 0.02
-1.2: 0.47 0.12 0.00 0.13 0.00 0.00 0.01 0.03
-1.0: 0.66 0.14 0.00 0.21 0.01 0.01 0.02 0.02
-0.8: 0.58 0.13 0.00 0.14 0.02 0.02 0.03 0.01
-0.6: 0.57 0.12 0.00 0.11 0.03 0.03 0.03 0.01
-0.4: 0.48 0.10 0.00 0.05 0.04 0.03 0.04 0.00
-0.2: 0.31 0.06 0.00 0.03 0.03 0.02 0.03 0.00
0.0: 0.13 0.03 0.00 0.00 0.01 0.01 0.02 0.00
0.2: 0.01 0.00 0.00 0.00 0.00 0.00 0.00 0.00
2.2: 0.03 0.01 0.00 0.00 0.01 0.00 0.00 0.00
2.4: 0.22 0.03 0.00 0.00 0.04 0.01 0.01 0.00
2.6: 0.22 0.03 0.00 0.00 0.04 0.01 0.01 0.00
2.8: 0.18 0.03 0.00 0.00 0.03 0.01 0.01 0.00
3.0: 0.03 0.00 0.00 0.00 0.00 0.00 0.00 0.00
3.2: 0.19 0.02 0.00 0.00 0.01 0.03 0.00 0.00
3.4: 0.25 0.02 0.00 0.00 0.01 0.04 0.01 0.00
3.6: 0.40 0.04 0.00 0.00 0.02 0.07 0.01 0.00
3.8: 0.30 0.03 0.00 0.00 0.01 0.06 0.01 0.00
4.0: 0.33 0.03 0.00 0.00 0.01 0.08 0.00 0.00
4.2: 0.35 0.03 0.00 0.00 0.01 0.08 0.01 0.00
4.4: 0.50 0.04 0.00 0.00 0.01 0.11 0.01 0.00
4.6: 0.53 0.04 0.00 0.00 0.01 0.12 0.01 0.00
4.8: 0.58 0.05 0.00 0.00 0.01 0.13 0.01 0.00
5.0: 0.61 0.05 0.00 0.00 0.01 0.14 0.01 0.00
5.2: 0.60 0.05 0.00 0.00 0.01 0.14 0.01 0.00
5.4: 0.62 0.06 0.00 0.00 0.01 0.14 0.01 0.00
5.6: 0.58 0.05 0.00 0.00 0.01 0.13 0.01 0.00
5.8: 0.44 0.04 0.00 0.00 0.01 0.10 0.01 0.00
6.0: 0.45 0.04 0.00 0.00 0.01 0.10 0.01 0.00
6.2: 0.30 0.03 0.00 0.00 0.00 0.07 0.00 0.00
6.4: 0.09 0.01 0.00 0.00 0.00 0.02 0.00 0.00
6.6: 0.20 0.01 0.00 0.00 0.00 0.03 0.00 0.00
6.8: 0.31 0.02 0.01 0.00 0.00 0.03 0.00 0.00
7.0: 0.38 0.02 0.01 0.00 0.00 0.03 0.00 0.00
7.2: 0.36 0.02 0.01 0.00 0.00 0.03 0.00 0.00
7.4: 0.52 0.03 0.02 0.00 0.00 0.03 0.00 0.00
7.6: 0.47 0.02 0.02 0.00 0.00 0.03 0.00 0.00
7.8: 0.54 0.03 0.03 0.00 0.00 0.02 0.00 0.00
8.0: 0.63 0.03 0.04 0.00 0.00 0.03 0.00 0.00
8.2: 0.65 0.03 0.04 0.00 0.00 0.03 0.00 0.00
8.4: 0.73 0.03 0.05 0.00 0.00 0.03 0.00 0.00
8.6: 0.76 0.03 0.06 0.00 0.00 0.03 0.00 0.00
8.8: 0.73 0.03 0.06 0.00 0.00 0.03 0.00 0.00
9.0: 0.83 0.04 0.08 0.00 0.00 0.03 0.00 0.00
9.2: 0.85 0.04 0.08 0.00 0.00 0.03 0.00 0.00
9.4: 0.86 0.04 0.07 0.00 0.00 0.03 0.00 0.00
9.6: 0.83 0.04 0.06 0.00 0.00 0.03 0.00 0.00
9.8: 0.85 0.04 0.05 0.00 0.00 0.03 0.00 0.00
10.0: 0.78 0.03 0.05 0.00 0.00 0.03 0.00 0.00
10.2: 0.75 0.03 0.05 0.00 0.00 0.03 0.00 0.00

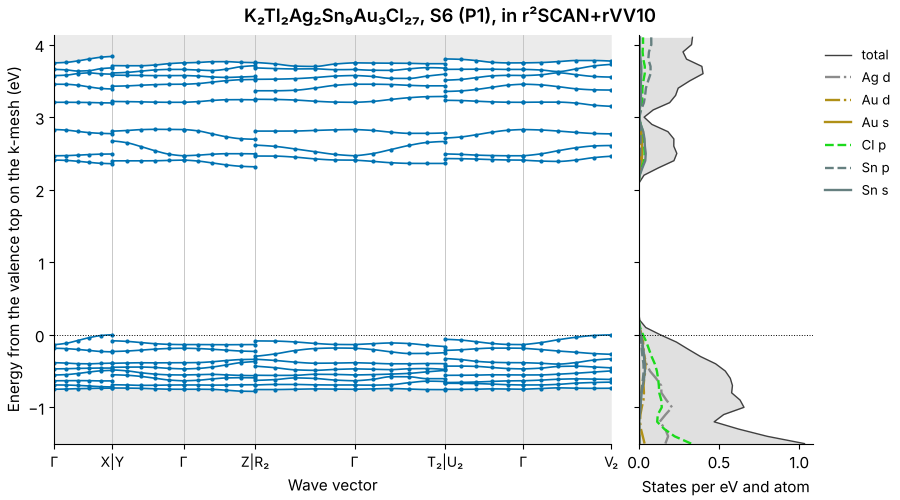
Bands and density of states of S6, in its cell of 45 atoms. The gap is 2.33 eV and indirect. The valence top lies at k = (0.00, 0.00, 0.50) in the calculated cell's axes with most weight on Cl p, and the conduction bottom at k = (0.00, 0.33, 0.00) in the calculated cell's axes with most on Sn s. Dots are calculated levels and lines join them in order of energy; only 16 bands round the valence top were kept, and any others lie in the grey areas.
